# The electronic structure of Ga2Sb5F21, state by state

The nominal charges in Ga2Sb5F21 are Ga +3, Sb +3 and F -1. A search with a learned interatomic potential found its low states, of which a few were chosen to stand for the rest. The states were relaxed in DFT (VASP 6.6.1, r²SCAN+rVV10, PAW, a cutoff of 600 eV, no spin-orbit coupling and no U), keeping their symmetry. They were picked by the potential's energies, as the lowest states of the close polymorphs and of some unlike ones, so some low states are left out. The relaxations used a coarser k-mesh than the final energies and bands. A structure is given by its space group, its conventional cell in Å and degrees, and one atom of each site, with its Wyckoff position and fractional coordinates. Wave vectors and meshes refer to the primitive cell that was calculated, which isn't always the one printed. An atom's neighbours are those within 1.2 times the distance of its nearest, with each distance scaled by the two atoms' covalent radii, and any within the sum of those radii.

S1, an ordered state, has 28 atoms in the cell that was calculated.
Its relaxation, from the learned potential's structure, with the volume in Å³/atom, the pressure in GPa, the largest force in eV/Å and the energy in meV/atom above the last step's:
14.642 +2.03 0.762 +3.98
14.351 +2.58 0.783 +3.71
14.337 +0.21 0.161 +0.41
14.517 -0.35 0.134 +0.43
14.417 -0.03 0.025 +0.02
14.367 +0.10 0.022 +0.04
14.412 -0.07 0.008 0.00
Relaxed:
P1; a 4.683, b 8.693, c 10.336, α 95.1, β 90.0, γ 105.6
Ga 0.120 0.588 0.558
Ga 0.544 0.435 0.775
Sb 0.637 0.873 0.327
Sb 0.247 0.011 0.666
Sb 0.154 0.670 0.022
Sb 0.495 0.353 0.310
Sb 0.776 0.149 0.006
F 0.926 0.484 0.100
F 0.946 0.012 0.795
F 0.016 0.761 0.652
F 0.439 0.985 0.923
F 0.454 0.539 0.232
F 0.295 0.444 0.911
F 0.474 0.247 0.086
F 0.423 0.753 0.486
F 0.237 0.776 0.247
F 0.275 0.427 0.468
F 0.079 0.243 0.263
F 0.683 0.270 0.846
F 0.847 0.780 0.069
F 0.616 0.011 0.166
F 0.860 0.596 0.864
F 0.861 0.578 0.421
F 0.465 0.037 0.409
F 0.946 0.010 0.536
F 0.394 0.589 0.695
F 0.267 0.262 0.680
F 0.817 0.433 0.637
Ga has 6 F at 1.84–1.93 Å; Sb has 3 or 4 F at 1.92–2.15 Å.
By those neighbours, the Ga polyhedra share corners with one another and form chains; the Sb polyhedra share corners with one another and form isolated groups. All the bonds between cations and anions together form a three-dimensional network.

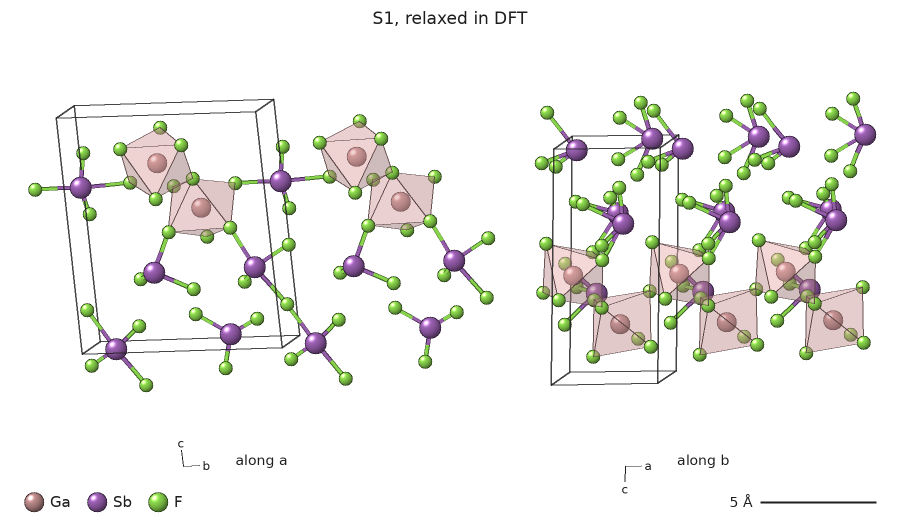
S1, relaxed in DFT, seen along a (left) and along b (right), with its conventional cell outlined. Polyhedra are drawn round Ga.

Volume 14.41 Å³/atom. Energy +0.1 meV/atom above DFT's lowest, where the learned potential had 0.0 above its own lowest of these.
On the final k-mesh, 5×3×3, the largest force is 0.013 eV/Å.
The gap is 4.90 eV, and the smallest direct one 5.23 eV.
The valence top lies at X, and is, by the weights at the k-mesh's own edge, 59% F p, 26% Sb s and 12% Sb p. Its inverse masses along x, y and z are 0.67, 0.08 and 0.03 per electron mass.
The conduction bottom lies at T_2, and is, by the weights at the k-mesh's own edge, 36% Sb p, 34% Ga s, 16% F p and 11% F s. Its inverse masses along x, y and z are 0.98, 0.91 and 1.07 per electron mass.
The relaxation and the bands in r²SCAN+rVV10 took 2091 s on 60 CPU cores (Intel(R) Xeon(R) Processor).
In our DFT code, on that code's own k-mesh, r²SCAN without rVV10 gives a gap of 4.95 eV and the hybrid with 37.1% exact exchange 7.94 eV. That share is 1/ε∞, with ε∞ = 2.70 from r²SCAN's linear response for S2, since this one's own ε∞ wasn't calculated. Adding the shift gives 7.88 eV.
The bands nearest the valence top, in eV from it:
Γ: -1.84 -1.76 -1.62 -1.49 -0.55 -0.55 -0.42 -0.39 5.18 5.31 5.44 5.85 6.36 6.42 6.70 6.81
X: -1.84 -1.78 -1.71 -0.58 -0.46 -0.41 -0.08 0.03 5.45 5.52 5.85 6.09 6.30 6.41 6.55 6.63
Y: -1.85 -1.71 -1.64 -1.16 -0.90 -0.48 -0.39 -0.38 5.09 5.24 5.73 5.81 6.15 6.59 6.68 6.87
Z: -1.80 -1.77 -1.66 -1.09 -0.85 -0.48 -0.46 -0.33 5.14 5.42 5.63 5.75 6.13 6.18 6.60 6.92
R_2: -1.82 -1.77 -1.73 -0.54 -0.47 -0.39 -0.09 0.03 5.46 5.52 5.76 5.98 6.20 6.36 6.65 6.79
T_2: -1.78 -1.73 -1.69 -0.94 -0.82 -0.64 -0.48 -0.30 4.93 5.48 5.58 5.91 6.16 6.46 6.54 6.76
U_2: -1.84 -1.78 -1.71 -0.58 -0.46 -0.41 -0.08 0.03 5.44 5.52 5.85 6.09 6.30 6.41 6.55 6.63
V_2: -1.82 -1.78 -1.73 -0.54 -0.47 -0.39 -0.09 0.03 5.46 5.51 5.76 5.98 6.20 6.35 6.65 6.79
0.5 of the way from Γ to X: -1.82 -1.77 -1.68 -1.02 -0.50 -0.46 -0.29 -0.18 5.34 5.54 5.71 5.94 6.16 6.42 6.58 6.81
0.5 of the way from Y to Γ: -1.85 -1.74 -1.62 -1.35 -0.73 -0.48 -0.42 -0.38 5.15 5.24 5.59 5.82 6.28 6.54 6.61 6.90
0.5 of the way from Γ to Z: -1.81 -1.77 -1.64 -1.31 -0.69 -0.49 -0.45 -0.35 5.17 5.36 5.50 5.82 6.22 6.33 6.62 6.92
0.5 of the way from R_2 to Γ: -1.80 -1.78 -1.68 -0.96 -0.56 -0.44 -0.29 -0.19 5.30 5.57 5.72 5.90 6.23 6.32 6.56 6.90
0.5 of the way from Γ to T_2: -1.81 -1.76 -1.64 -1.24 -0.64 -0.60 -0.44 -0.34 5.08 5.35 5.57 5.84 6.16 6.48 6.59 6.90
0.5 of the way from U_2 to Γ: -1.82 -1.77 -1.68 -1.02 -0.50 -0.46 -0.29 -0.19 5.34 5.54 5.71 5.94 6.16 6.42 6.58 6.81
0.5 of the way from Γ to V_2: -1.80 -1.78 -1.68 -0.96 -0.56 -0.44 -0.29 -0.19 5.30 5.57 5.72 5.90 6.23 6.32 6.56 6.90
The density of states per eV and atom, smeared by 0.1 eV, against the energy in eV from the valence top. An orbital's share counts only what lies in the atoms' spheres. Energies with no states are left out. Columns: total, F p, Ga s, Sb s, Sb p.
-8.0: 0.41 0.16 0.01 0.13 0.00
-7.8: 0.26 0.10 0.01 0.08 0.00
-7.6: 0.17 0.07 0.00 0.05 0.00
-7.4: 0.03 0.01 0.00 0.01 0.00
-7.2: 0.01 0.01 0.00 0.00 0.00
-7.0: 0.06 0.03 0.01 0.01 0.00
-6.8: 0.20 0.10 0.02 0.02 0.01
-6.6: 0.14 0.08 0.02 0.01 0.00
-6.4: 0.11 0.06 0.01 0.01 0.00
-6.2: 0.10 0.06 0.01 0.00 0.01
-6.0: 0.06 0.03 0.00 0.00 0.00
-5.8: 0.09 0.05 0.00 0.00 0.01
-5.6: 0.36 0.23 0.00 0.00 0.03
-5.4: 0.34 0.22 0.00 0.00 0.02
-5.2: 0.37 0.24 0.00 0.00 0.02
-5.0: 0.49 0.32 0.00 0.00 0.03
-4.8: 0.66 0.44 0.00 0.00 0.05
-4.6: 0.71 0.47 0.00 0.01 0.05
-4.4: 0.72 0.48 0.00 0.01 0.04
-4.2: 0.90 0.61 0.00 0.01 0.04
-4.0: 0.88 0.60 0.00 0.01 0.04
-3.8: 0.87 0.61 0.00 0.01 0.03
-3.6: 0.90 0.65 0.00 0.01 0.02
-3.4: 0.95 0.70 0.00 0.00 0.02
-3.2: 1.04 0.80 0.00 0.00 0.01
-3.0: 1.26 0.98 0.00 0.00 0.01
-2.8: 1.44 1.15 0.00 0.00 0.01
-2.6: 1.58 1.28 0.00 0.01 0.01
-2.4: 1.61 1.31 0.00 0.01 0.01
-2.2: 1.76 1.46 0.00 0.00 0.01
-2.0: 1.62 1.36 0.00 0.00 0.01
-1.8: 1.14 0.96 0.00 0.00 0.00
-1.6: 0.32 0.27 0.00 0.00 0.00
-1.4: 0.02 0.01 0.00 0.00 0.00
-1.2: 0.06 0.03 0.00 0.01 0.00
-1.0: 0.11 0.06 0.00 0.02 0.01
-0.8: 0.16 0.08 0.00 0.03 0.01
-0.6: 0.40 0.20 0.00 0.08 0.04
-0.4: 0.57 0.27 0.00 0.12 0.06
-0.2: 0.30 0.15 0.00 0.06 0.03
0.0: 0.16 0.08 0.00 0.04 0.02
0.2: 0.01 0.01 0.00 0.00 0.00
5.0: 0.04 0.01 0.01 0.00 0.01
5.2: 0.16 0.02 0.02 0.00 0.05
5.4: 0.32 0.04 0.03 0.00 0.12
5.6: 0.34 0.05 0.02 0.00 0.13
5.8: 0.31 0.04 0.01 0.00 0.12
6.0: 0.33 0.05 0.02 0.00 0.13
6.2: 0.30 0.05 0.02 0.00 0.12
6.4: 0.33 0.05 0.02 0.00 0.12
6.6: 0.40 0.06 0.02 0.00 0.16
6.8: 0.31 0.05 0.01 0.00 0.13
7.0: 0.37 0.06 0.02 0.01 0.15
7.2: 0.32 0.06 0.02 0.01 0.13
7.4: 0.31 0.06 0.03 0.01 0.11
7.6: 0.36 0.07 0.05 0.02 0.11
7.8: 0.32 0.07 0.03 0.02 0.11
8.0: 0.29 0.06 0.02 0.02 0.09
8.2: 0.24 0.05 0.02 0.02 0.07
8.4: 0.34 0.08 0.04 0.02 0.10
8.6: 0.30 0.08 0.06 0.02 0.08
8.8: 0.14 0.04 0.04 0.01 0.03
9.0: 0.07 0.02 0.04 0.00 0.01
9.2: 0.14 0.04 0.09 0.00 0.02
9.4: 0.02 0.01 0.01 0.00 0.00
10.4: 0.01 0.00 0.00 0.00 0.00
10.6: 0.04 0.00 0.00 0.00 0.00
10.8: 0.09 0.01 0.00 0.00 0.01
11.0: 0.21 0.02 0.01 0.00 0.02
11.2: 0.29 0.03 0.01 0.00 0.03
11.4: 0.24 0.03 0.01 0.00 0.02
11.6: 0.21 0.02 0.00 0.00 0.02
11.8: 0.29 0.03 0.00 0.00 0.02
12.0: 0.35 0.04 0.01 0.01 0.02
12.2: 0.26 0.03 0.01 0.00 0.01
12.4: 0.30 0.04 0.01 0.00 0.01
12.6: 0.41 0.05 0.01 0.00 0.02
12.8: 0.43 0.05 0.01 0.00 0.03
13.0: 0.41 0.05 0.01 0.00 0.03
13.2: 0.33 0.04 0.00 0.00 0.02
13.4: 0.46 0.05 0.01 0.00 0.03
13.6: 0.48 0.06 0.01 0.00 0.03
13.8: 0.34 0.04 0.00 0.00 0.02
14.0: 0.35 0.04 0.00 0.00 0.02

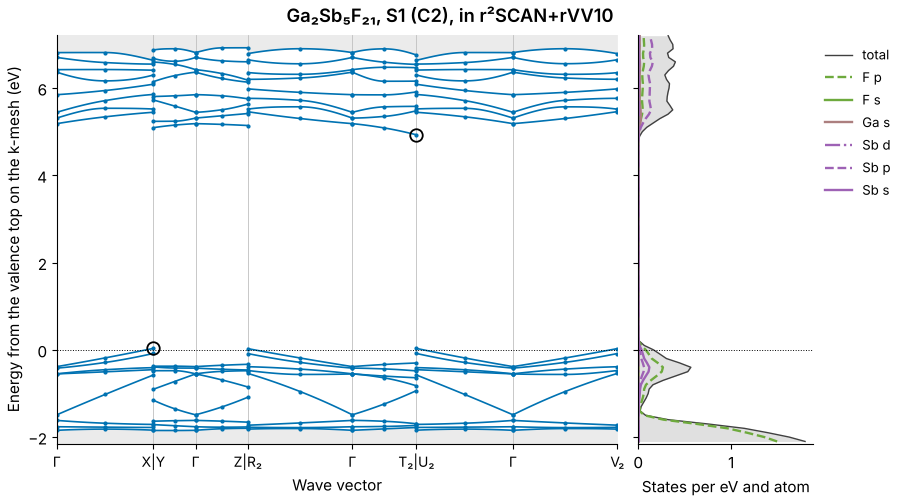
Bands and density of states of S1, in its cell of 28 atoms. The gap is 4.90 eV and indirect. The valence top lies at X with most weight on F p, and the conduction bottom at T₂ with most on Sb p. Dots are calculated levels and lines join them in order of energy; only 16 bands round the valence top were kept, and any others lie in the grey areas. Rings mark the band edges.

S10, an ordered state, has 28 atoms in the cell that was calculated.
Its relaxation, from the learned potential's structure, with the volume in Å³/atom, the pressure in GPa, the largest force in eV/Å and the energy in meV/atom above the last step's:
15.516 +1.93 0.767 +4.47
15.208 +2.38 0.786 +4.04
15.143 +0.09 0.151 +0.65
15.084 -0.17 0.075 +0.36
15.014 -0.04 0.072 +0.09
14.979 -0.01 0.089 +0.15
15.006 -0.01 0.039 0.00
Relaxed:
P1; a 4.624, b 9.158, c 10.372, α 96.3, β 100.3, γ 100.6
Ga 0.657 0.108 0.568
Ga 0.128 0.374 0.561
Sb 0.490 0.091 0.915
Sb 0.296 0.294 0.240
Sb 0.361 0.568 0.907
Sb 0.861 0.742 0.605
Sb 0.346 0.824 0.256
F 0.761 0.918 0.272
F 0.313 0.744 0.821
F 0.451 0.735 0.067
F 0.511 0.027 0.708
F 0.378 0.990 0.421
F 0.905 0.968 0.560
F 0.958 0.260 0.685
F 0.839 0.216 0.442
F 0.399 0.244 0.559
F 0.232 0.445 0.410
F 0.071 0.019 0.835
F 0.254 0.981 0.151
F 0.870 0.285 0.174
F 0.402 0.506 0.698
F 0.794 0.619 0.926
F 0.553 0.285 0.857
F 0.857 0.503 0.568
F 0.244 0.754 0.552
F 0.681 0.699 0.418
F 0.398 0.485 0.179
F 0.268 0.221 0.037
Ga has 6 F at 1.86–1.94 Å; Sb has 4 F at 1.92–2.23 Å.
By those neighbours, the Ga polyhedra share corners and edges with one another and form chains; the Sb polyhedra share corners with one another and form isolated groups. All the bonds between cations and anions together form a three-dimensional network.

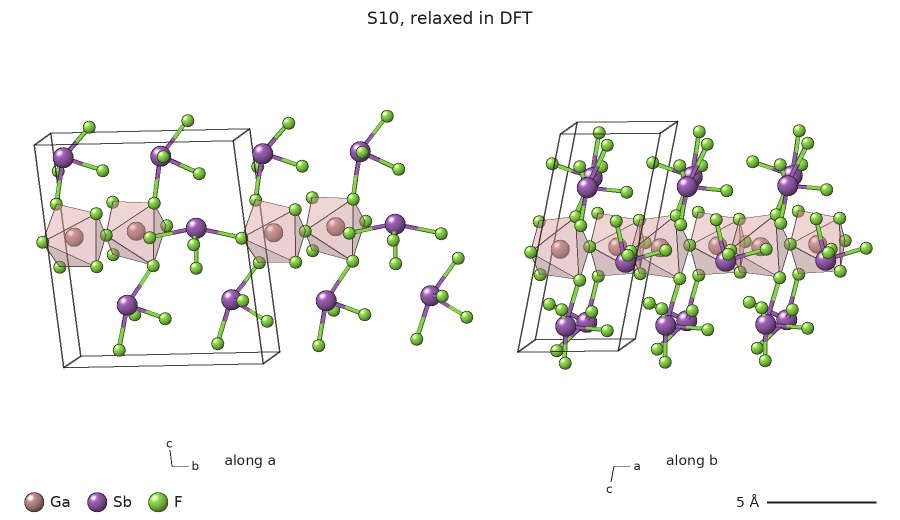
S10, relaxed in DFT, seen along a (left) and along b (right), with its conventional cell outlined. Polyhedra are drawn round Ga.

Volume 15.01 Å³/atom. Energy +5.8 meV/atom above DFT's lowest, where the learned potential had +3.5 above its own lowest of these.
On the final k-mesh, 5×3×3, the largest force is 0.040 eV/Å.
The gap is 5.32 eV, and the smallest direct one 5.43 eV.
The valence top lies at Z, and is, by the weights at the k-mesh's own edge, 57% F p, 26% Sb s and 15% Sb p. Its inverse masses along x, y and z are 0.48, 0.29 and 0.13 per electron mass.
The conduction bottom lies at V_2, and is, by the weights at the k-mesh's own edge, 36% Ga s, 32% Sb p, 18% F p and 11% F s. Its inverse masses along x, y and z are 0.68, 1.20 and 0.60 per electron mass.
The relaxation and the bands in r²SCAN+rVV10 took 19.93 CPU core-hours.
In our DFT code, on that code's own k-mesh, r²SCAN without rVV10 gives a gap of 5.37 eV and the hybrid with 38.4% exact exchange 8.46 eV. That share is 1/ε∞, with ε∞ = 2.60 from r²SCAN's linear response for S4, since this one's own ε∞ wasn't calculated. Adding the shift gives 8.41 eV.
The r²SCAN and hybrid runs together took 1.91 CPU core-hours.
The bands nearest the valence top, in eV from it:
Γ: -0.50 -0.37 -0.33 -0.11 5.51 5.91 6.13 6.25
X: -0.70 -0.43 -0.30 -0.09 5.74 5.84 5.97 6.23
Y: -0.76 -0.36 -0.33 -0.12 5.46 6.02 6.22 6.32
Z: -0.28 -0.21 -0.10 0.03 5.47 5.68 5.80 6.04
R_2: -0.26 -0.25 -0.10 -0.04 5.57 5.61 5.79 5.98
T_2: -0.28 -0.22 -0.12 -0.04 5.51 5.70 5.84 6.01
U_2: -0.32 -0.23 -0.03 -0.01 5.47 5.68 5.89 5.99
V_2: -0.65 -0.52 -0.38 -0.08 5.35 5.90 6.27 6.43
0.5 of the way from Γ to X: -0.55 -0.41 -0.31 -0.10 5.61 5.87 6.02 6.41
0.5 of the way from Y to Γ: -0.57 -0.38 -0.32 -0.11 5.48 6.01 6.12 6.25
0.5 of the way from Γ to Z: -0.37 -0.26 -0.22 -0.07 5.68 5.88 6.02 6.24
0.5 of the way from R_2 to Γ: -0.39 -0.33 -0.26 -0.05 5.74 5.85 5.98 6.25
0.5 of the way from Γ to T_2: -0.38 -0.30 -0.24 -0.08 5.69 5.89 5.97 6.29
0.5 of the way from U_2 to Γ: -0.41 -0.28 -0.20 -0.05 5.68 5.91 5.95 6.19
0.5 of the way from Γ to V_2: -0.56 -0.42 -0.32 -0.11 5.44 5.92 6.12 6.38
The density of states per eV and atom, smeared by 0.1 eV, against the energy in eV from the valence top. An orbital's share counts only what lies in the atoms' spheres. Energies with no states are left out. Columns: total, F p, Sb s, Sb p.
-8.0: 0.41 0.15 0.13 0.00
-7.8: 0.32 0.12 0.09 0.00
-7.6: 0.25 0.10 0.07 0.00
-7.4: 0.21 0.08 0.06 0.00
-7.2: 0.15 0.06 0.05 0.00
-7.0: 0.11 0.05 0.03 0.00
-6.8: 0.20 0.10 0.02 0.00
-6.6: 0.11 0.06 0.01 0.00
-6.4: 0.04 0.02 0.00 0.00
-6.2: 0.10 0.06 0.00 0.00
-6.0: 0.14 0.08 0.01 0.00
-5.8: 0.07 0.04 0.00 0.00
-5.6: 0.05 0.03 0.00 0.00
-5.4: 0.31 0.21 0.00 0.02
-5.2: 0.43 0.28 0.00 0.03
-5.0: 0.30 0.20 0.00 0.01
-4.8: 0.49 0.32 0.00 0.02
-4.6: 0.56 0.37 0.00 0.04
-4.4: 0.69 0.46 0.00 0.05
-4.2: 0.75 0.51 0.00 0.05
-4.0: 0.82 0.56 0.00 0.04
-3.8: 0.85 0.59 0.01 0.04
-3.6: 0.93 0.65 0.01 0.04
-3.4: 0.95 0.68 0.01 0.03
-3.2: 0.93 0.69 0.00 0.02
-3.0: 1.13 0.86 0.00 0.02
-2.8: 1.24 0.96 0.00 0.01
-2.6: 1.36 1.07 0.00 0.01
-2.4: 1.73 1.39 0.00 0.01
-2.2: 1.92 1.57 0.00 0.01
-2.0: 1.85 1.54 0.00 0.01
-1.8: 1.48 1.25 0.00 0.00
-1.6: 0.91 0.77 0.00 0.00
-1.4: 0.32 0.27 0.00 0.00
-1.2: 0.04 0.03 0.00 0.00
-1.0: 0.05 0.03 0.01 0.00
-0.8: 0.12 0.07 0.02 0.01
-0.6: 0.26 0.13 0.05 0.03
-0.4: 0.48 0.23 0.09 0.05
-0.2: 0.55 0.25 0.11 0.07
0.0: 0.29 0.13 0.06 0.04
0.2: 0.01 0.01 0.00 0.00
5.4: 0.08 0.01 0.00 0.02
5.6: 0.28 0.04 0.00 0.09
5.8: 0.35 0.05 0.00 0.12
6.0: 0.38 0.05 0.00 0.14

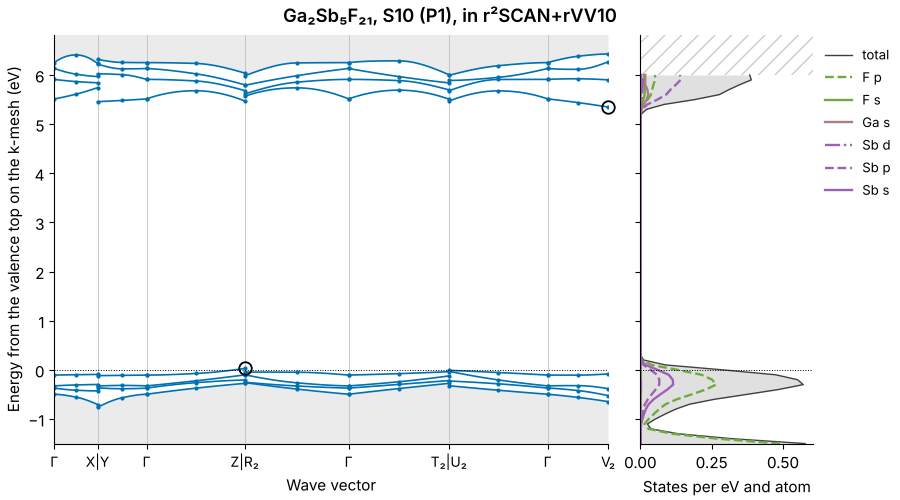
Bands and density of states of S10, in its cell of 28 atoms. The gap is 5.32 eV and indirect. The valence top lies at Z with most weight on F p, and the conduction bottom at V₂ with most on Ga s. Dots are calculated levels and lines join them in order of energy; only 8 bands round the valence top were kept, and any others lie in the grey areas. Rings mark the band edges. The density of states is known only up to 6.0 eV, and is hatched above.

S114, an ordered state, has 56 atoms in the cell that was calculated.
Relaxed:
P1; a 4.702, b 10.951, c 17.775, α 73.5, β 84.5, γ 79.6
Ga 0.087 0.457 0.236
Ga 0.761 0.452 0.104
Ga 0.671 0.444 0.742
Ga 0.340 0.445 0.609
Sb 0.423 0.119 0.359
Sb 0.909 0.765 0.479
Sb 0.669 0.105 0.115
Sb 0.776 0.416 0.429
Sb 0.358 0.767 0.235
Sb 0.913 0.098 0.873
Sb 0.200 0.758 0.978
Sb 0.255 0.101 0.620
Sb 0.290 0.409 0.938
Sb 0.995 0.743 0.735
F 0.117 0.845 0.867
F 0.336 0.147 0.463
F 0.406 0.964 0.177
F 0.257 0.324 0.318
F 0.176 0.595 0.267
F 0.750 0.469 0.303
F 0.968 0.337 0.191
F 0.879 0.575 0.150
F 0.429 0.452 0.173
F 0.585 0.574 0.022
F 0.764 0.197 0.353
F 0.344 0.757 0.128
F 0.733 0.958 0.409
F 0.698 0.307 0.073
F 0.293 0.178 0.072
F 0.578 0.157 0.212
F 0.121 0.453 0.044
F 0.361 0.445 0.425
F 0.770 0.600 0.405
F 0.958 0.848 0.229
F 0.156 0.767 0.384
F 0.855 0.746 0.635
F 0.765 0.174 0.960
F 0.062 0.932 0.672
F 0.862 0.301 0.815
F 0.759 0.580 0.774
F 0.336 0.443 0.810
F 0.542 0.327 0.695
F 0.449 0.564 0.659
F 0.997 0.450 0.672
F 0.178 0.586 0.529
F 0.296 0.132 0.883
F 0.192 0.852 0.505
F 0.033 0.946 0.982
F 0.257 0.307 0.577
F 0.874 0.160 0.580
F 0.129 0.139 0.719
F 0.684 0.445 0.545
F 0.883 0.433 0.920
F 0.262 0.599 0.903
F 0.627 0.834 0.760
F 0.563 0.822 0.954
Ga has 6 F at 1.81–1.94 Å; Sb has 3 or 4 F at 1.91–2.21 Å.
By those neighbours, the Ga polyhedra share corners and edges with one another and form chains; the Sb polyhedra share corners with one another and form isolated groups. All the bonds between cations and anions together form a three-dimensional network.
Volume 15.40 Å³/atom. Energy +12.5 meV/atom above DFT's lowest, where the learned potential had +8.3 above its own lowest of these.
On the final k-mesh, 5×3×2, the largest force is 0.043 eV/Å.
The gap is 5.13 eV, and the smallest direct one 5.20 eV.
The valence top lies at k = (-0.400, 0.333, 0.000) in the calculated cell's axes, and is, by the weights at the k-mesh's own edge, 54% F p, 27% Sb s and 18% Sb p. Its inverse masses along x, y and z are 0.15, 0.14 and 0.18 per electron mass.
The conduction bottom lies at k = (0.000, 0.000, 0.000) in the calculated cell's axes, and is, by the weights at the k-mesh's own edge, 39% Sb p, 29% Ga s, 18% F p and 10% F s. Its inverse masses along x, y and z are 0.61, 0.70 and 0.45 per electron mass.
The relaxation and the bands in r²SCAN+rVV10 took 74.67 CPU core-hours.
In our DFT code, on that code's own k-mesh, r²SCAN without rVV10 gives a gap of 5.17 eV and the hybrid with 38.4% exact exchange 8.10 eV. That share is 1/ε∞, with ε∞ = 2.60 from r²SCAN's linear response for S4, since this one's own ε∞ wasn't calculated. Adding the shift gives 8.06 eV.

S18, an ordered state, has 56 atoms in the cell that was calculated.
Relaxed:
P1; a 4.700, b 8.978, c 20.875, α 78.7, β 83.7, γ 81.7
Ga 0.757 0.242 0.725
Ga 0.206 0.974 0.728
Ga 0.563 0.692 0.236
Ga 0.015 0.432 0.229
Sb 0.531 0.397 0.552
Sb 0.507 0.659 0.879
Sb 0.530 0.904 0.556
Sb 0.058 0.607 0.707
Sb 0.357 0.162 0.883
Sb 0.400 0.910 0.063
Sb 0.294 0.257 0.393
Sb 0.338 0.418 0.055
Sb 0.750 0.073 0.216
Sb 0.025 0.777 0.386
F 0.732 0.146 0.915
F 0.525 0.685 0.582
F 0.232 0.068 0.981
F 0.600 0.385 0.655
F 0.554 0.314 0.797
F 0.046 0.365 0.729
F 0.007 0.131 0.667
F 0.948 0.079 0.787
F 0.477 0.110 0.727
F 0.372 0.846 0.799
F 0.143 0.445 0.589
F 0.588 0.537 0.975
F 0.545 0.837 0.916
F 0.424 0.889 0.659
F 0.915 0.879 0.585
F 0.573 0.177 0.584
F 0.941 0.836 0.729
F 0.646 0.608 0.728
F 0.112 0.569 0.799
F 0.260 0.353 0.914
F 0.112 0.677 0.915
F 0.304 0.682 0.448
F 0.411 0.104 0.090
F 0.769 0.840 0.471
F 0.411 0.836 0.167
F 0.367 0.770 0.309
F 0.842 0.824 0.238
F 0.805 0.592 0.173
F 0.773 0.531 0.293
F 0.286 0.564 0.233
F 0.181 0.283 0.296
F 0.991 0.922 0.090
F 0.248 0.477 0.371
F 0.287 0.319 0.489
F 0.225 0.351 0.160
F 0.716 0.361 0.087
F 0.292 0.618 0.081
F 0.730 0.302 0.233
F 0.154 0.058 0.229
F 0.674 0.035 0.310
F 0.162 0.969 0.388
F 0.883 0.265 0.419
Ga has 6 F at 1.86–1.94 Å; Sb has 4 F at 1.92–2.23 Å.
By those neighbours, the Ga polyhedra share corners and edges with one another and form chains; the Sb polyhedra share corners with one another and form isolated groups. All the bonds between cations and anions together form a three-dimensional network.
Volume 15.21 Å³/atom. Energy +8.7 meV/atom above DFT's lowest, where the learned potential had +4.8 above its own lowest of these.
On the final k-mesh, 5×3×1, the largest force is 0.033 eV/Å.
The gap is 5.13 eV, and the smallest direct one 5.17 eV.
The valence top lies at k = (0.400, 0.000, 0.000) in the calculated cell's axes, and is, by the weights at the k-mesh's own edge, 53% F p, 27% Sb s and 18% Sb p. Its inverse masses along x, y and z are 0.34, 0.78 and 0.03 per electron mass.
The conduction bottom lies at k = (0.000, 0.000, 0.000) in the calculated cell's axes, and is, by the weights at the k-mesh's own edge, 40% Sb p, 26% Ga s, 18% F p and 10% F s. Its inverse masses along x, y and z are 0.58, 0.25 and 0.82 per electron mass.
The relaxation and the bands in r²SCAN+rVV10 took 95 CPU core-hours.
In our DFT code, on that code's own k-mesh, r²SCAN without rVV10 gives a gap of 5.11 eV and the hybrid with 38.4% exact exchange 7.96 eV. That share is 1/ε∞, with ε∞ = 2.60 from r²SCAN's linear response for S4, since this one's own ε∞ wasn't calculated. Adding the shift gives 7.99 eV.

S185, an ordered state, has 28 atoms in the cell that was calculated.
Relaxed:
P1; a 4.833, b 8.418, c 11.244, α 107.2, β 92.9, γ 98.4
Ga 0.097 0.060 0.510
Ga 0.662 0.268 0.590
Sb 0.694 0.069 0.878
Sb 0.940 0.421 0.209
Sb 0.057 0.618 0.883
Sb 0.434 0.681 0.539
Sb 0.577 0.899 0.207
F 0.762 0.937 0.989
F 0.648 0.840 0.743
F 0.258 0.783 0.061
F 0.999 0.215 0.242
F 0.907 0.924 0.359
F 0.184 0.875 0.553
F 0.333 0.203 0.660
F 0.430 0.119 0.439
F 0.778 0.059 0.602
F 0.970 0.259 0.495
F 0.291 0.015 0.882
F 0.652 0.252 0.067
F 0.015 0.454 0.974
F 0.874 0.380 0.740
F 0.424 0.561 0.852
F 0.167 0.636 0.652
F 0.555 0.456 0.563
F 0.116 0.538 0.413
F 0.370 0.769 0.300
F 0.742 0.702 0.132
F 0.604 0.441 0.295
Ga has 6 F at 1.84–1.97 Å; Sb has 4 F at 1.93–2.28 Å.
By those neighbours, the Ga polyhedra share edges with one another and form chains; the Sb polyhedra share corners with one another and form isolated groups. All the bonds between cations and anions together form a three-dimensional network.
Volume 15.36 Å³/atom. Energy +15.1 meV/atom above DFT's lowest, where the learned potential had +9.3 above its own lowest of these.
On the final k-mesh, 5×3×2, the largest force is 0.026 eV/Å.
The gap is 4.95 eV, and the smallest direct one 5.00 eV.
The valence top lies at X, and is, by the weights at the k-mesh's own edge, 55% F p, 26% Sb s and 17% Sb p. Its inverse masses along x, y and z are 0.20, 0.37 and 0.34 per electron mass.
The conduction bottom lies at T_2, and is, by the weights at the k-mesh's own edge, 58% Sb p, 22% F p, 7% F s, 6% Ga s and 5% Sb d. Its inverse masses along x, y and z are 1.07, 1.25 and 0.23 per electron mass.
The relaxation and the bands in r²SCAN+rVV10 took 25.82 CPU core-hours.
In our DFT code, on that code's own k-mesh, r²SCAN without rVV10 gives a gap of 5.00 eV and the hybrid with 38.4% exact exchange 7.89 eV. That share is 1/ε∞, with ε∞ = 2.60 from r²SCAN's linear response for S4, since this one's own ε∞ wasn't calculated. Adding the shift gives 7.84 eV.
The r²SCAN and hybrid runs together took 1.85 CPU core-hours.

S2, an ordered state, has 28 atoms in the cell that was calculated.
Its relaxation, from the learned potential's structure, with the volume in Å³/atom, the pressure in GPa, the largest force in eV/Å and the energy in meV/atom above the last step's:
14.481 +2.03 0.765 +4.08
14.194 +2.60 0.782 +3.83
14.245 +0.07 0.132 +0.39
14.347 -0.32 0.127 +0.48
14.292 -0.06 0.037 0.00
Relaxed:
P1; a 4.724, b 8.628, c 9.941, α 88.5, β 89.3, γ 81.1
Ga 0.478 0.401 0.550
Ga 0.918 0.564 0.782
Sb 0.147 0.133 0.323
Sb 0.791 0.967 0.658
Sb 0.457 0.344 0.017
Sb 0.958 0.631 0.301
Sb 0.377 0.859 0.002
F 0.529 0.534 0.105
F 0.067 0.022 0.783
F 0.705 0.221 0.629
F 0.576 0.010 0.902
F 0.277 0.327 0.231
F 0.134 0.575 0.933
F 0.726 0.812 0.110
F 0.226 0.270 0.487
F 0.544 0.057 0.361
F 0.221 0.574 0.462
F 0.194 0.799 0.267
F 0.616 0.716 0.852
F 0.805 0.242 0.104
F 0.312 0.058 0.123
F 0.754 0.398 0.870
F 0.713 0.407 0.401
F 0.723 0.759 0.424
F 0.098 0.975 0.524
F 0.225 0.424 0.705
F 0.047 0.740 0.697
F 0.682 0.545 0.634
Ga has 6 F at 1.84–1.97 Å; Sb has 3 or 4 F at 1.90–2.29 Å.
By those neighbours, the Ga polyhedra share corners with one another and form chains; the Sb polyhedra share corners with one another and form isolated groups. All the bonds between cations and anions together form a three-dimensional network.

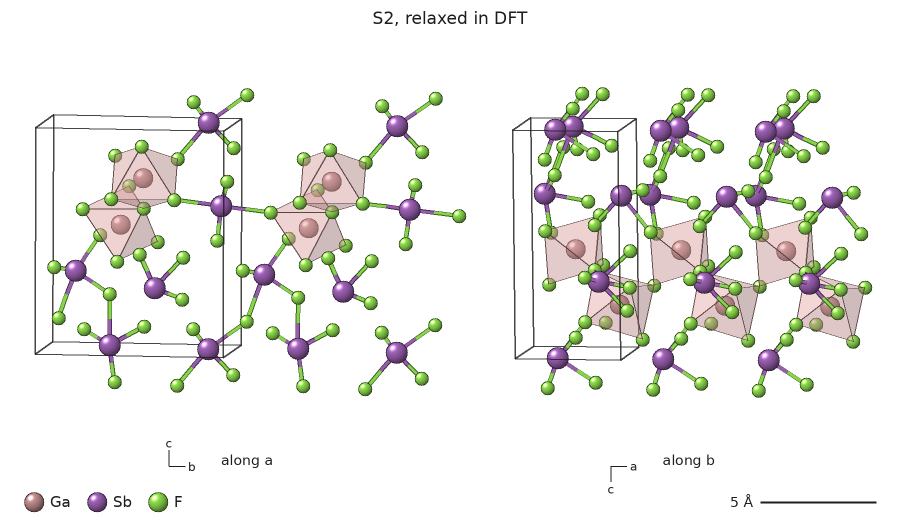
S2, relaxed in DFT, seen along a (left) and along b (right), with its conventional cell outlined. Polyhedra are drawn round Ga.

Volume 14.29 Å³/atom. Energy 0.0 meV/atom above DFT's lowest, where the learned potential had +1.2 above its own lowest of these.
On the final k-mesh, 5×3×3, the largest force is 0.041 eV/Å.
The gap is 5.01 eV, and the smallest direct one 5.17 eV.
The valence top lies at V, and is, by the weights at the k-mesh's own edge, 56% F p, 28% Sb s and 14% Sb p. Its inverse masses along x, y and z are 0.47, 0.19 and 0.03 per electron mass.
The conduction bottom lies at T, and is, by the weights at the k-mesh's own edge, 35% Sb p, 35% Ga s, 17% F p and 10% F s. Its inverse masses along x, y and z are 0.83, 0.72 and 1.03 per electron mass.
The relaxation and the bands in r²SCAN+rVV10 took 1221 s on 60 CPU cores (Intel(R) Xeon(R) Processor).
In our DFT code, on that code's own k-mesh, r²SCAN without rVV10 gives a gap of 5.06 eV and the hybrid with 37.1% exact exchange 8.03 eV. That share is 1/ε∞, with ε∞ = 2.70 from r²SCAN's linear response for this state. Adding the shift gives 7.98 eV.
The bands nearest the valence top, in eV from it:
Γ: -1.81 -1.75 -1.52 -1.50 -0.61 -0.42 -0.28 -0.14 5.24 5.45 5.71 5.96 6.16 6.34 6.45 7.02
X: -1.87 -1.77 -1.59 -0.59 -0.54 -0.31 -0.16 0.03 5.31 5.66 5.73 6.14 6.24 6.35 6.49 6.81
Y: -1.81 -1.76 -1.51 -1.10 -0.88 -0.43 -0.28 -0.14 5.19 5.38 5.76 5.97 6.22 6.31 6.64 6.79
Z: -1.83 -1.77 -1.55 -1.01 -0.80 -0.49 -0.36 -0.15 5.27 5.45 5.79 5.89 6.15 6.25 6.60 6.81
R: -1.85 -1.76 -1.64 -0.56 -0.43 -0.31 -0.26 -0.01 5.16 5.89 5.92 6.05 6.20 6.37 6.43 6.78
T: -1.81 -1.76 -1.55 -0.84 -0.71 -0.66 -0.41 -0.19 5.04 5.51 5.85 5.87 6.26 6.39 6.72 6.86
U: -1.85 -1.76 -1.63 -0.58 -0.43 -0.32 -0.25 -0.02 5.24 5.75 5.92 6.12 6.17 6.38 6.65 6.73
V: -1.87 -1.77 -1.60 -0.59 -0.53 -0.29 -0.18 0.03 5.27 5.70 5.76 5.90 6.16 6.41 6.53 6.86
0.2 of the way from Γ to X: -1.82 -1.75 -1.54 -1.40 -0.59 -0.41 -0.27 -0.13 5.29 5.48 5.73 5.95 6.11 6.33 6.48 6.96
0.4 of the way from Γ to X: -1.84 -1.73 -1.58 -1.18 -0.55 -0.38 -0.23 -0.10 5.38 5.54 5.79 5.93 6.00 6.34 6.51 6.90
0.6 of the way from Γ to X: -1.85 -1.73 -1.60 -0.92 -0.52 -0.35 -0.19 -0.06 5.42 5.60 5.79 5.95 6.03 6.36 6.51 6.91
0.8 of the way from Γ to X: -1.86 -1.75 -1.60 -0.70 -0.51 -0.32 -0.17 0.00 5.35 5.64 5.76 6.05 6.19 6.34 6.50 6.86
0.2 of the way from Y to Γ: -1.81 -1.76 -1.51 -1.17 -0.83 -0.43 -0.28 -0.14 5.20 5.39 5.74 5.96 6.22 6.35 6.63 6.77
0.4 of the way from Y to Γ: -1.81 -1.76 -1.51 -1.28 -0.74 -0.43 -0.28 -0.14 5.21 5.42 5.69 5.96 6.21 6.40 6.60 6.74
0.6 of the way from Y to Γ: -1.81 -1.75 -1.51 -1.39 -0.67 -0.42 -0.28 -0.14 5.22 5.45 5.67 5.96 6.20 6.40 6.52 6.81
0.8 of the way from Y to Γ: -1.81 -1.75 -1.51 -1.48 -0.62 -0.42 -0.28 -0.14 5.24 5.45 5.69 5.97 6.18 6.36 6.46 6.94
0.2 of the way from Γ to Z: -1.81 -1.76 -1.53 -1.46 -0.61 -0.43 -0.29 -0.14 5.24 5.45 5.72 5.96 6.16 6.29 6.50 7.01
0.4 of the way from Γ to Z: -1.82 -1.76 -1.53 -1.36 -0.62 -0.45 -0.32 -0.14 5.25 5.46 5.74 5.95 6.13 6.26 6.55 6.95
0.6 of the way from Γ to Z: -1.83 -1.77 -1.54 -1.23 -0.66 -0.47 -0.34 -0.15 5.25 5.46 5.76 5.93 6.11 6.27 6.58 6.88
0.8 of the way from Γ to Z: -1.83 -1.77 -1.55 -1.09 -0.74 -0.49 -0.36 -0.15 5.26 5.46 5.78 5.91 6.13 6.26 6.59 6.83
0.2 of the way from R to Γ: -1.84 -1.77 -1.62 -0.57 -0.52 -0.31 -0.27 -0.04 5.21 5.78 5.93 6.06 6.20 6.35 6.43 6.80
0.4 of the way from R to Γ: -1.83 -1.78 -1.59 -0.78 -0.56 -0.32 -0.29 -0.09 5.36 5.63 5.83 6.06 6.16 6.23 6.54 6.84
0.6 of the way from R to Γ: -1.83 -1.79 -1.55 -1.09 -0.57 -0.35 -0.30 -0.13 5.45 5.55 5.68 6.01 6.11 6.21 6.54 6.97
0.8 of the way from R to Γ: -1.82 -1.78 -1.52 -1.38 -0.60 -0.40 -0.28 -0.14 5.30 5.50 5.69 5.96 6.13 6.29 6.49 7.03
0.2 of the way from Γ to T: -1.81 -1.76 -1.51 -1.45 -0.62 -0.43 -0.28 -0.14 5.22 5.48 5.70 5.95 6.19 6.29 6.51 6.92
0.4 of the way from Γ to T: -1.82 -1.77 -1.52 -1.30 -0.64 -0.47 -0.31 -0.15 5.18 5.51 5.73 5.94 6.14 6.31 6.61 6.83
0.6 of the way from Γ to T: -1.82 -1.77 -1.53 -1.12 -0.66 -0.54 -0.35 -0.17 5.13 5.49 5.78 6.04 6.06 6.31 6.69 6.83
0.8 of the way from Γ to T: -1.82 -1.77 -1.54 -0.95 -0.67 -0.62 -0.39 -0.18 5.07 5.50 5.80 5.95 6.25 6.28 6.73 6.85
0.2 of the way from U to Γ: -1.85 -1.77 -1.62 -0.65 -0.44 -0.33 -0.27 -0.05 5.29 5.75 5.93 6.02 6.20 6.32 6.54 6.81
0.4 of the way from U to Γ: -1.84 -1.78 -1.58 -0.86 -0.47 -0.34 -0.29 -0.10 5.39 5.71 5.85 5.96 6.15 6.26 6.47 6.88
0.6 of the way from U to Γ: -1.83 -1.78 -1.55 -1.14 -0.53 -0.35 -0.31 -0.13 5.39 5.61 5.76 5.99 6.07 6.26 6.46 6.93
0.8 of the way from U to Γ: -1.81 -1.77 -1.52 -1.40 -0.59 -0.40 -0.29 -0.14 5.29 5.49 5.73 5.98 6.12 6.30 6.46 6.98
0.2 of the way from Γ to V: -1.82 -1.75 -1.55 -1.37 -0.60 -0.40 -0.27 -0.13 5.31 5.47 5.69 5.94 6.10 6.34 6.50 7.02
0.4 of the way from Γ to V: -1.84 -1.74 -1.58 -1.12 -0.60 -0.37 -0.24 -0.10 5.46 5.52 5.64 5.89 6.04 6.37 6.55 6.95
0.6 of the way from Γ to V: -1.85 -1.73 -1.61 -0.84 -0.58 -0.32 -0.21 -0.06 5.45 5.57 5.73 5.81 6.11 6.42 6.53 6.87
0.8 of the way from Γ to V: -1.86 -1.75 -1.60 -0.64 -0.56 -0.29 -0.18 0.00 5.32 5.67 5.73 5.87 6.18 6.43 6.50 6.87
The density of states per eV and atom, smeared by 0.1 eV, against the energy in eV from the valence top. An orbital's share counts only what lies in the atoms' spheres. Energies with no states are left out. Columns: total, F p, Ga s, Sb s, Sb p.
-8.0: 0.42 0.16 0.01 0.13 0.00
-7.8: 0.25 0.09 0.01 0.08 0.00
-7.6: 0.20 0.07 0.00 0.06 0.00
-7.4: 0.07 0.03 0.00 0.02 0.00
-7.2: 0.02 0.01 0.00 0.00 0.00
-7.0: 0.09 0.04 0.01 0.01 0.00
-6.8: 0.21 0.11 0.03 0.02 0.00
-6.6: 0.10 0.05 0.01 0.01 0.00
-6.4: 0.11 0.06 0.01 0.01 0.00
-6.2: 0.11 0.06 0.01 0.00 0.01
-6.0: 0.06 0.04 0.00 0.00 0.00
-5.8: 0.07 0.04 0.00 0.00 0.01
-5.6: 0.35 0.23 0.00 0.00 0.03
-5.4: 0.38 0.25 0.00 0.00 0.03
-5.2: 0.36 0.24 0.00 0.00 0.02
-5.0: 0.46 0.31 0.00 0.00 0.03
-4.8: 0.60 0.40 0.00 0.00 0.04
-4.6: 0.71 0.47 0.00 0.01 0.05
-4.4: 0.78 0.52 0.00 0.01 0.05
-4.2: 0.83 0.56 0.00 0.01 0.04
-4.0: 0.92 0.63 0.00 0.01 0.04
-3.8: 0.91 0.64 0.00 0.01 0.03
-3.6: 0.91 0.66 0.00 0.01 0.02
-3.4: 0.88 0.66 0.00 0.00 0.02
-3.2: 1.09 0.84 0.00 0.00 0.01
-3.0: 1.32 1.04 0.00 0.00 0.01
-2.8: 1.38 1.10 0.00 0.00 0.01
-2.6: 1.50 1.21 0.00 0.00 0.01
-2.4: 1.75 1.44 0.00 0.00 0.01
-2.2: 1.86 1.54 0.00 0.00 0.01
-2.0: 1.55 1.30 0.00 0.00 0.01
-1.8: 0.95 0.80 0.00 0.00 0.00
-1.6: 0.37 0.31 0.00 0.00 0.00
-1.4: 0.08 0.07 0.00 0.00 0.00
-1.2: 0.05 0.03 0.00 0.01 0.00
-1.0: 0.10 0.05 0.00 0.02 0.01
-0.8: 0.15 0.08 0.00 0.03 0.01
-0.6: 0.37 0.18 0.00 0.08 0.04
-0.4: 0.47 0.22 0.00 0.10 0.05
-0.2: 0.42 0.20 0.00 0.09 0.04
0.0: 0.20 0.09 0.00 0.05 0.02
0.2: 0.01 0.01 0.00 0.00 0.00
5.0: 0.02 0.00 0.00 0.00 0.01
5.2: 0.18 0.02 0.03 0.00 0.06
5.4: 0.25 0.03 0.03 0.00 0.09
5.6: 0.26 0.04 0.02 0.00 0.10
5.8: 0.39 0.06 0.02 0.00 0.15
6.0: 0.37 0.05 0.02 0.00 0.14
6.2: 0.40 0.06 0.02 0.00 0.16
6.4: 0.37 0.06 0.01 0.00 0.15
6.6: 0.26 0.04 0.01 0.00 0.11
6.8: 0.32 0.05 0.02 0.01 0.13
7.0: 0.39 0.07 0.02 0.01 0.16
7.2: 0.36 0.06 0.02 0.01 0.14
7.4: 0.32 0.06 0.03 0.01 0.11
7.6: 0.28 0.05 0.03 0.01 0.09
7.8: 0.31 0.06 0.03 0.02 0.10
8.0: 0.29 0.06 0.03 0.02 0.09
8.2: 0.27 0.06 0.03 0.02 0.08
8.4: 0.29 0.07 0.05 0.02 0.09
8.6: 0.28 0.07 0.04 0.02 0.09
8.8: 0.20 0.05 0.05 0.01 0.05
9.0: 0.09 0.03 0.05 0.00 0.01
9.2: 0.14 0.04 0.11 0.00 0.02
9.4: 0.02 0.01 0.02 0.00 0.00
10.6: 0.01 0.00 0.00 0.00 0.00
10.8: 0.05 0.00 0.00 0.00 0.00
11.0: 0.04 0.00 0.00 0.00 0.00
11.2: 0.19 0.02 0.01 0.00 0.02
11.4: 0.24 0.03 0.02 0.00 0.01
11.6: 0.32 0.04 0.02 0.00 0.02
11.8: 0.35 0.04 0.02 0.00 0.02
12.0: 0.35 0.04 0.01 0.00 0.02
12.2: 0.32 0.04 0.01 0.00 0.02
12.4: 0.35 0.04 0.01 0.00 0.02
12.6: 0.40 0.05 0.02 0.00 0.03
12.8: 0.44 0.05 0.02 0.00 0.03
13.0: 0.35 0.04 0.11 0.00 0.02
13.2: 0.47 0.05 0.37 0.00 0.02
13.4: 0.40 0.05 0.10 0.00 0.02
13.6: 0.42 0.05 0.02 0.00 0.02
13.8: 0.48 0.05 0.04 0.00 0.03
14.0: 0.42 0.05 0.26 0.00 0.02

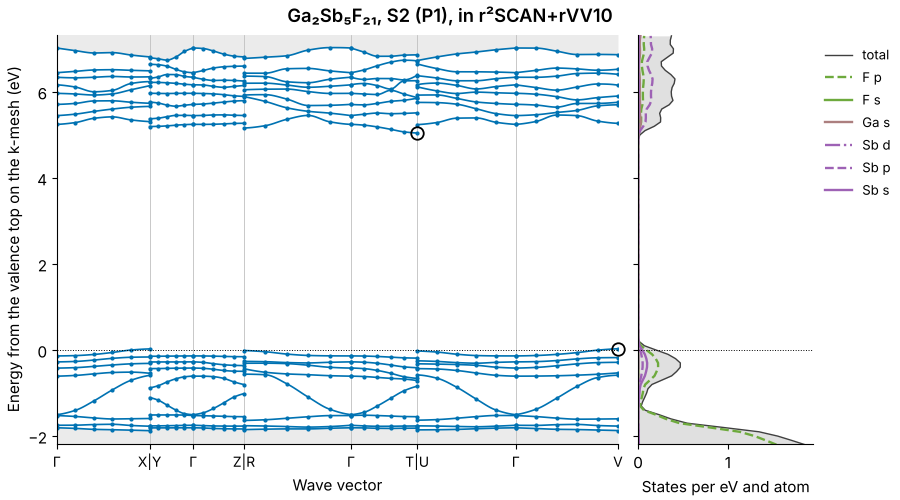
Bands and density of states of S2, in its cell of 28 atoms. The gap is 5.01 eV and indirect. The valence top lies at V with most weight on F p, and the conduction bottom at T with most on Sb p. Dots are calculated levels and lines join them in order of energy; only 16 bands round the valence top were kept, and any others lie in the grey areas. Rings mark the band edges.

S23, an ordered state, has 56 atoms in the cell that was calculated.
Its relaxation, from the learned potential's structure, with the volume in Å³/atom, the pressure in GPa, the largest force in eV/Å and the energy in meV/atom above the last step's:
15.243 +1.94 0.773 +3.66
14.940 +2.40 0.787 +3.44
14.982 +0.04 0.118 +0.37
15.143 -0.30 0.099 +0.40
15.057 -0.01 0.044 +0.05
14.973 +0.08 0.080 +0.15
15.013 +0.03 0.020 0.00
Relaxed:
P1; a 8.309, b 9.321, c 12.127, α 93.9, β 104.7, γ 110.1
Ga 0.498 0.382 0.458
Ga 0.179 0.088 0.367
Ga 0.501 0.884 0.457
Ga 0.183 0.591 0.367
Sb 0.390 0.363 0.116
Sb 0.868 0.734 0.452
Sb 0.569 0.548 0.771
Sb 0.864 0.778 0.090
Sb 0.094 0.080 0.798
Sb 0.422 0.860 0.119
Sb 0.870 0.239 0.457
Sb 0.565 0.045 0.767
Sb 0.850 0.282 0.096
Sb 0.095 0.579 0.800
F 0.645 0.429 0.120
F 0.317 0.237 0.508
F 0.631 0.662 0.940
F 0.437 0.656 0.101
F 0.033 0.473 0.448
F 0.044 0.238 0.051
F 0.606 0.515 0.597
F 0.023 0.694 0.334
F 0.080 0.468 0.221
F 0.656 0.506 0.384
F 0.746 0.763 0.303
F 0.338 0.485 0.408
F 0.086 0.268 0.741
F 0.303 0.600 0.737
F 0.953 0.898 0.982
F 0.111 0.775 0.749
F 0.630 0.754 0.737
F 0.360 0.235 0.315
F 0.650 0.271 0.496
F 0.332 0.360 0.951
F 0.944 0.479 0.645
F 0.730 0.917 0.103
F 0.321 0.740 0.507
F 0.637 0.148 0.942
F 0.374 0.150 0.084
F 0.032 0.969 0.447
F 0.163 0.750 0.088
F 0.610 0.016 0.596
F 0.019 0.193 0.336
F 0.076 0.970 0.219
F 0.665 0.008 0.387
F 0.742 0.265 0.310
F 0.340 0.985 0.405
F 0.834 0.601 0.820
F 0.949 0.970 0.644
F 0.884 0.440 0.003
F 0.310 0.119 0.740
F 0.646 0.256 0.744
F 0.364 0.738 0.313
F 0.651 0.770 0.491
F 0.373 0.846 0.953
F 0.824 0.078 0.817
Ga has 6 F at 1.84–1.95 Å; Sb has 3 to 5 F at 1.90–2.31 Å (uncounted ones from 2.36).
By those neighbours, the Ga polyhedra share corners and edges with one another and form chains; the Sb polyhedra share corners with one another and form isolated groups. All the bonds between cations and anions together form isolated groups and a three-dimensional network.

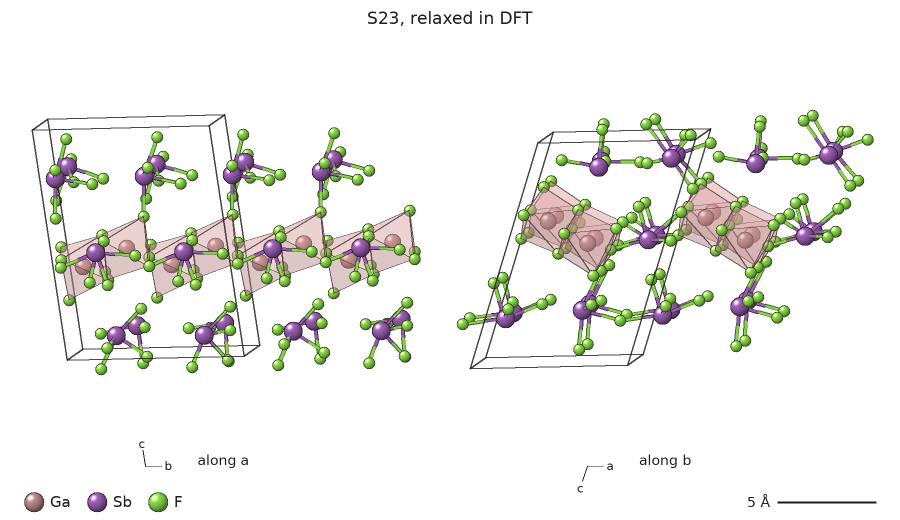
S23, relaxed in DFT, seen along a (left) and along b (right), with its conventional cell outlined. Polyhedra are drawn round Ga.

Volume 15.01 Å³/atom. Energy +7.9 meV/atom above DFT's lowest, where the learned potential had +5.2 above its own lowest of these.
On the final k-mesh, 3×3×2, the largest force is 0.018 eV/Å.
The gap is 4.76 eV, and the smallest direct one 4.87 eV.
The valence top lies at k = (0.000, 0.000, 0.000) in the calculated cell's axes, and is, by the weights at the k-mesh's own edge, 52% F p, 27% Sb s and 20% Sb p. Its inverse masses along x, y and z are 0.57, 0.14 and 0.03 per electron mass.
The conduction bottom lies at k = (0.333, 0.000, 0.500) in the calculated cell's axes, and is, by the weights at the k-mesh's own edge, 43% Ga s, 26% Sb p, 17% F p and 11% F s. Its inverse masses along x, y and z are 0.74, 1.00 and 0.55 per electron mass.
The relaxation and the bands in r²SCAN+rVV10 took 7824 s on 60 CPU cores (Intel(R) Xeon(R) Processor).
In our DFT code, on that code's own k-mesh, r²SCAN without rVV10 gives a gap of 4.71 eV and the hybrid with 37.1% exact exchange 7.60 eV. That share is 1/ε∞, with ε∞ = 2.70 from r²SCAN's linear response for S2, since this one's own ε∞ wasn't calculated. Adding the shift gives 7.65 eV.
The density of states per eV and atom, smeared by 0.1 eV, against the energy in eV from the valence top. An orbital's share counts only what lies in the atoms' spheres. Energies with no states are left out. Columns: total, F p, Ga s, Sb s, Sb p.
-8.0: 0.25 0.10 0.01 0.07 0.00
-7.8: 0.25 0.10 0.01 0.07 0.00
-7.6: 0.25 0.11 0.02 0.05 0.00
-7.4: 0.18 0.08 0.02 0.03 0.00
-7.2: 0.14 0.06 0.01 0.02 0.00
-7.0: 0.17 0.09 0.02 0.02 0.00
-6.8: 0.12 0.07 0.01 0.01 0.00
-6.6: 0.04 0.02 0.00 0.00 0.00
-6.4: 0.05 0.03 0.00 0.00 0.00
-6.2: 0.17 0.11 0.00 0.00 0.01
-6.0: 0.24 0.16 0.00 0.00 0.01
-5.8: 0.35 0.23 0.00 0.00 0.02
-5.6: 0.39 0.26 0.00 0.00 0.02
-5.4: 0.35 0.23 0.00 0.00 0.02
-5.2: 0.44 0.29 0.00 0.00 0.03
-5.0: 0.56 0.38 0.00 0.00 0.04
-4.8: 0.67 0.45 0.00 0.00 0.04
-4.6: 0.68 0.46 0.00 0.00 0.04
-4.4: 0.83 0.57 0.00 0.00 0.05
-4.2: 0.93 0.65 0.00 0.01 0.05
-4.0: 1.01 0.72 0.00 0.01 0.04
-3.8: 1.02 0.75 0.00 0.01 0.03
-3.6: 1.11 0.83 0.00 0.01 0.02
-3.4: 1.34 1.04 0.00 0.00 0.02
-3.2: 1.44 1.14 0.00 0.00 0.01
-3.0: 1.60 1.29 0.00 0.00 0.01
-2.8: 1.61 1.32 0.00 0.00 0.01
-2.6: 1.38 1.14 0.00 0.00 0.01
-2.4: 1.43 1.19 0.00 0.00 0.01
-2.2: 1.28 1.06 0.00 0.00 0.01
-2.0: 0.87 0.73 0.00 0.00 0.00
-1.8: 0.26 0.21 0.00 0.00 0.00
-1.6: 0.04 0.02 0.00 0.00 0.00
-1.4: 0.09 0.05 0.00 0.01 0.01
-1.2: 0.14 0.07 0.00 0.03 0.01
-1.0: 0.30 0.15 0.00 0.06 0.03
-0.8: 0.35 0.17 0.00 0.07 0.04
-0.6: 0.31 0.14 0.00 0.07 0.04
-0.4: 0.25 0.11 0.00 0.05 0.03
-0.2: 0.19 0.09 0.00 0.04 0.03
0.0: 0.09 0.04 0.00 0.02 0.01
0.2: 0.01 0.00 0.00 0.00 0.00
4.6: 0.01 0.00 0.00 0.00 0.00
4.8: 0.09 0.01 0.02 0.00 0.02
5.0: 0.21 0.03 0.04 0.00 0.06
5.2: 0.22 0.03 0.02 0.00 0.08
5.4: 0.27 0.04 0.01 0.00 0.10
5.6: 0.39 0.05 0.01 0.00 0.15
5.8: 0.40 0.06 0.01 0.00 0.16
6.0: 0.35 0.05 0.01 0.00 0.13
6.2: 0.36 0.05 0.02 0.00 0.14
6.4: 0.36 0.06 0.02 0.01 0.13
6.6: 0.38 0.06 0.02 0.01 0.14
6.8: 0.42 0.07 0.02 0.01 0.15
7.0: 0.28 0.05 0.03 0.01 0.09
7.2: 0.24 0.05 0.04 0.01 0.07
7.4: 0.23 0.05 0.04 0.01 0.07
7.6: 0.31 0.07 0.04 0.02 0.09
7.8: 0.31 0.07 0.04 0.02 0.09
8.0: 0.32 0.07 0.05 0.02 0.09
8.2: 0.28 0.07 0.04 0.02 0.08
8.4: 0.26 0.06 0.05 0.02 0.07
8.6: 0.23 0.06 0.08 0.01 0.06
8.8: 0.15 0.04 0.06 0.01 0.04
9.0: 0.01 0.00 0.01 0.00 0.00
10.0: 0.02 0.00 0.00 0.00 0.00
10.2: 0.08 0.01 0.01 0.00 0.01
10.4: 0.11 0.01 0.01 0.00 0.01
10.6: 0.18 0.02 0.01 0.00 0.01
10.8: 0.16 0.02 0.01 0.00 0.01
11.0: 0.24 0.03 0.01 0.00 0.02
11.2: 0.31 0.04 0.01 0.00 0.02
11.4: 0.34 0.04 0.01 0.00 0.02
11.6: 0.35 0.04 0.01 0.00 0.02
11.8: 0.35 0.04 0.01 0.00 0.02
12.0: 0.34 0.04 0.01 0.00 0.02
12.2: 0.40 0.05 0.01 0.00 0.03
12.4: 0.41 0.05 0.01 0.00 0.03
12.6: 0.39 0.04 0.01 0.00 0.03
12.8: 0.43 0.05 0.01 0.00 0.03
13.0: 0.43 0.05 0.01 0.00 0.03
13.2: 0.42 0.05 0.01 0.00 0.03

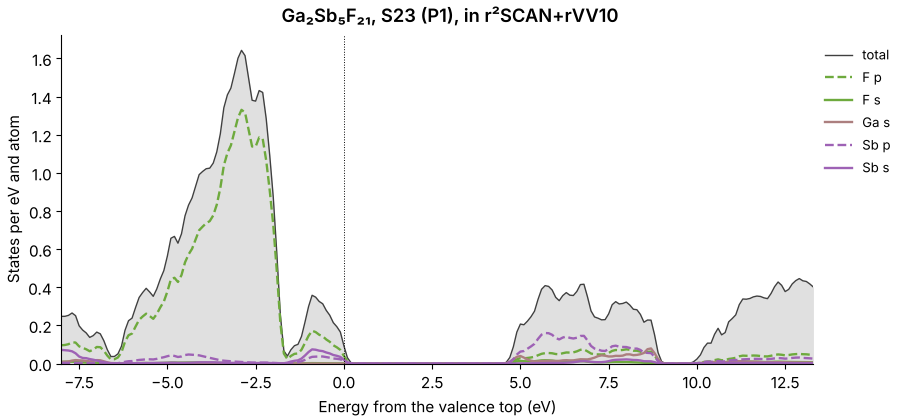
Density of states of S23, smeared by 0.1 eV. The gap on the k-mesh is 4.76 eV. The valence top has most weight on F p, and the conduction bottom on Ga s. No bands along a path were calculated for this cell of 56 atoms.

S271, an ordered state, has 28 atoms in the cell that was calculated.
Relaxed:
P1; a 4.621, b 9.104, c 11.602, α 112.1, β 90.9, γ 100.0
Ga 0.504 0.464 0.556
Ga 0.036 0.197 0.558
Sb 0.653 0.761 0.882
Sb 0.816 0.043 0.233
Sb 0.812 0.276 0.888
Sb 0.238 0.847 0.589
Sb 0.653 0.525 0.242
F 0.222 0.467 0.216
F 0.624 0.914 0.804
F 0.629 0.444 0.040
F 0.741 0.632 0.689
F 0.664 0.508 0.424
F 0.233 0.599 0.567
F 0.297 0.386 0.671
F 0.244 0.277 0.442
F 0.768 0.327 0.550
F 0.821 0.029 0.416
F 0.079 0.818 0.899
F 0.647 0.296 0.194
F 0.695 0.980 0.036
F 0.862 0.157 0.692
F 0.403 0.207 0.826
F 0.872 0.463 0.846
F 0.307 0.065 0.553
F 0.642 0.840 0.550
F 0.137 0.749 0.412
F 0.798 0.812 0.167
F 0.393 0.000 0.240
Ga has 6 F at 1.86–1.95 Å; Sb has 4 F at 1.92–2.18 Å.
By those neighbours, the Ga polyhedra share corners and edges with one another and form chains; the Sb polyhedra share corners with one another and form isolated groups. All the bonds between cations and anions together form a three-dimensional network.
Volume 15.84 Å³/atom. Energy +16.7 meV/atom above DFT's lowest, where the learned potential had +10.5 above its own lowest of these.
On the final k-mesh, 5×3×2, the largest force is 0.035 eV/Å.
The gap is 5.11 eV, and direct.
The valence top lies at V_2, and is, by the weights at the k-mesh's own edge, 54% F p, 26% Sb s and 18% Sb p. Its inverse masses along x, y and z are 0.48, 0.30 and 0.13 per electron mass.
The conduction bottom lies at V_2, and is, by the weights at the k-mesh's own edge, 39% Ga s, 29% Sb p, 18% F p and 11% F s. Its inverse masses along x, y and z are 0.98, 0.42 and 0.14 per electron mass.
The relaxation and the bands in r²SCAN+rVV10 took 43.32 CPU core-hours.
In our DFT code, on that code's own k-mesh, r²SCAN without rVV10 gives a gap of 5.15 eV and the hybrid with 38.4% exact exchange 8.04 eV. That share is 1/ε∞, with ε∞ = 2.60 from r²SCAN's linear response for S4, since this one's own ε∞ wasn't calculated. Adding the shift gives 8.00 eV.
The r²SCAN and hybrid runs together took 2.52 CPU core-hours.

S3, an ordered state, has 28 atoms in the cell that was calculated.
Its relaxation, from the learned potential's structure, with the volume in Å³/atom, the pressure in GPa, the largest force in eV/Å and the energy in meV/atom above the last step's:
15.030 +1.96 0.755 +3.99
14.731 +2.40 0.779 +3.61
14.716 +0.10 0.113 +0.22
14.698 -0.08 0.048 +0.12
14.700 -0.10 0.041 +0.02
14.669 +0.05 0.048 +0.02
14.695 -0.02 0.021 0.00
Relaxed:
P1; a 4.781, b 7.297, c 11.842, α 85.2, β 89.5, γ 88.4
Ga 0.036 0.581 0.555
Ga 0.124 0.830 0.733
Sb 0.841 0.960 0.028
Sb 0.334 0.473 0.980
Sb 0.597 0.921 0.340
Sb 0.076 0.413 0.277
Sb 0.614 0.220 0.667
F 0.597 0.045 0.170
F 0.341 0.580 0.201
F 0.125 0.297 0.118
F 0.513 0.816 0.014
F 0.397 0.003 0.755
F 0.865 0.649 0.694
F 0.300 0.750 0.599
F 0.621 0.164 0.955
F 0.401 0.258 0.319
F 0.905 0.907 0.854
F 0.118 0.322 0.890
F 0.991 0.615 0.011
F 0.770 0.407 0.526
F 0.237 0.547 0.421
F 0.814 0.767 0.476
F 0.472 0.112 0.538
F 0.228 0.383 0.639
F 0.931 0.018 0.640
F 0.846 0.757 0.256
F 0.325 0.650 0.825
F 0.916 0.075 0.351
Ga has 6 F at 1.87–1.93 Å; Sb has 4 or 5 F at 1.91–2.23 Å.
By those neighbours, the Ga polyhedra share edges with one another and form isolated groups; the Sb polyhedra share corners with one another and form isolated groups. All the bonds between cations and anions together form a three-dimensional network.

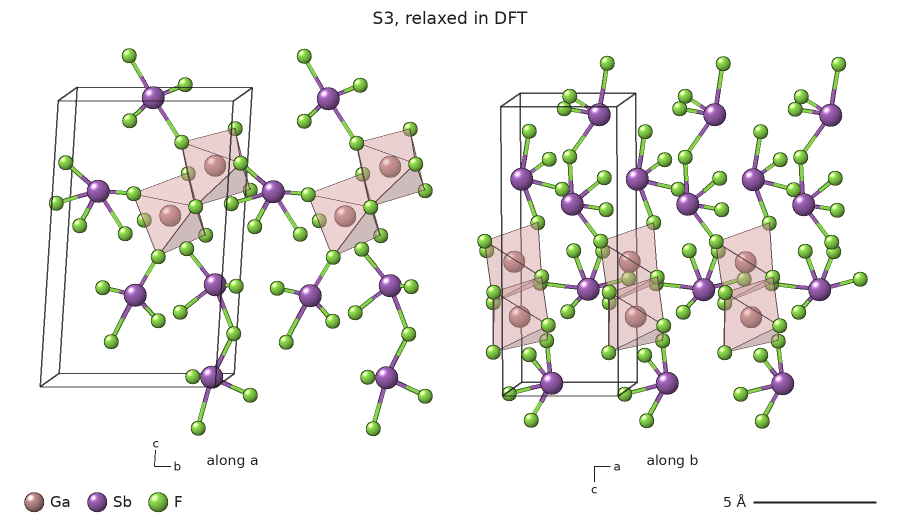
S3, relaxed in DFT, seen along a (left) and along b (right), with its conventional cell outlined. Polyhedra are drawn round Ga.

Volume 14.70 Å³/atom. Energy +0.7 meV/atom above DFT's lowest, where the learned potential had +1.7 above its own lowest of these.
On the final k-mesh, 5×3×2, the largest force is 0.023 eV/Å.
The gap is 5.17 eV, and the smallest direct one 5.39 eV.
The valence top lies at R, and is, by the weights at the k-mesh's own edge, 57% F p, 27% Sb s and 14% Sb p. Its inverse masses along x, y and z are 0.35, 0.15 and 0.21 per electron mass.
The conduction bottom lies at Z, and is, by the weights at the k-mesh's own edge, 36% Sb p, 30% Ga s, 19% F p and 11% F s. Its inverse masses along x, y and z are 0.97, 0.73 and 1.00 per electron mass.
The relaxation and the bands in r²SCAN+rVV10 took 1755 s on 60 CPU cores (Intel(R) Xeon(R) Processor).
In our DFT code, on that code's own k-mesh, r²SCAN without rVV10 gives a gap of 5.29 eV and the hybrid with 37.1% exact exchange 8.21 eV. That share is 1/ε∞, with ε∞ = 2.70 from r²SCAN's linear response for S2, since this one's own ε∞ wasn't calculated. Adding the shift gives 8.09 eV.
The bands nearest the valence top, in eV from it:
Γ: -1.83 -1.74 -1.69 -1.50 -0.65 -0.47 -0.39 -0.11 5.35 5.46 5.81 6.16 6.25 6.64 6.90 6.95
X: -1.82 -1.69 -1.68 -0.70 -0.52 -0.28 -0.20 -0.01 5.38 5.91 6.13 6.18 6.25 6.58 6.72 6.79
Y: -1.84 -1.78 -1.70 -1.31 -0.88 -0.42 -0.34 -0.10 5.32 5.61 5.84 6.04 6.33 6.52 6.73 6.87
Z: -1.83 -1.72 -1.69 -0.91 -0.69 -0.40 -0.37 -0.20 5.20 5.75 5.84 5.97 6.04 6.49 6.58 6.80
R: -1.80 -1.79 -1.66 -0.66 -0.43 -0.28 -0.19 0.03 5.59 5.72 5.91 5.99 6.23 6.32 6.45 6.81
T: -1.83 -1.76 -1.64 -0.86 -0.66 -0.50 -0.36 -0.18 5.35 5.65 5.84 5.96 6.10 6.19 6.59 6.80
U: -1.82 -1.76 -1.68 -0.68 -0.47 -0.21 -0.17 0.00 5.67 5.68 5.92 5.95 6.25 6.34 6.47 6.66
V: -1.85 -1.69 -1.67 -0.67 -0.50 -0.32 -0.17 -0.04 5.36 5.93 6.06 6.18 6.45 6.55 6.66 6.86
0.5 of the way from Γ to X: -1.81 -1.72 -1.69 -1.10 -0.48 -0.41 -0.32 -0.07 5.42 5.74 5.86 6.22 6.34 6.48 6.72 6.96
0.5 of the way from Y to Γ: -1.83 -1.77 -1.70 -1.41 -0.77 -0.43 -0.37 -0.10 5.33 5.52 5.82 6.12 6.27 6.62 6.79 6.90
0.5 of the way from Γ to Z: -1.83 -1.73 -1.69 -1.23 -0.58 -0.48 -0.39 -0.13 5.30 5.52 5.77 6.09 6.37 6.45 6.65 6.93
0.5 of the way from R to Γ: -1.81 -1.73 -1.68 -0.95 -0.49 -0.40 -0.32 -0.07 5.51 5.62 5.81 6.06 6.28 6.47 6.60 6.76
0.5 of the way from Γ to T: -1.83 -1.74 -1.67 -1.19 -0.66 -0.46 -0.36 -0.14 5.40 5.46 5.80 5.98 6.27 6.49 6.67 6.91
0.5 of the way from U to Γ: -1.81 -1.72 -1.71 -0.97 -0.49 -0.39 -0.32 -0.07 5.44 5.70 5.77 6.14 6.34 6.41 6.60 6.74
0.5 of the way from Γ to V: -1.82 -1.72 -1.68 -1.07 -0.51 -0.42 -0.30 -0.08 5.53 5.65 5.83 6.14 6.37 6.61 6.73 6.93
The density of states per eV and atom, smeared by 0.1 eV, against the energy in eV from the valence top. An orbital's share counts only what lies in the atoms' spheres. Energies with no states are left out. Columns: total, F p, Ga s, Sb s, Sb p.
-8.0: 0.35 0.13 0.00 0.12 0.00
-7.8: 0.32 0.12 0.01 0.10 0.00
-7.6: 0.25 0.09 0.01 0.07 0.00
-7.4: 0.13 0.05 0.00 0.04 0.00
-7.2: 0.02 0.01 0.00 0.01 0.00
-7.0: 0.05 0.02 0.01 0.00 0.00
-6.8: 0.15 0.08 0.02 0.01 0.01
-6.6: 0.19 0.10 0.03 0.01 0.01
-6.4: 0.17 0.09 0.02 0.01 0.01
-6.2: 0.11 0.06 0.01 0.01 0.00
-6.0: 0.03 0.01 0.00 0.00 0.00
-5.8: 0.03 0.02 0.00 0.00 0.00
-5.6: 0.30 0.19 0.00 0.00 0.02
-5.4: 0.41 0.27 0.00 0.00 0.03
-5.2: 0.47 0.31 0.00 0.00 0.03
-5.0: 0.44 0.30 0.00 0.00 0.03
-4.8: 0.56 0.37 0.00 0.00 0.04
-4.6: 0.67 0.44 0.00 0.00 0.05
-4.4: 0.69 0.46 0.00 0.00 0.04
-4.2: 0.78 0.53 0.00 0.01 0.04
-4.0: 0.81 0.56 0.00 0.01 0.03
-3.8: 1.01 0.71 0.00 0.01 0.04
-3.6: 0.96 0.68 0.00 0.01 0.03
-3.4: 1.01 0.74 0.00 0.01 0.02
-3.2: 1.05 0.80 0.00 0.00 0.02
-3.0: 1.19 0.93 0.00 0.00 0.01
-2.8: 1.44 1.15 0.00 0.00 0.01
-2.6: 1.60 1.30 0.00 0.00 0.01
-2.4: 1.70 1.39 0.00 0.00 0.01
-2.2: 1.80 1.49 0.00 0.00 0.01
-2.0: 1.59 1.33 0.00 0.00 0.00
-1.8: 1.15 0.97 0.00 0.00 0.00
-1.6: 0.37 0.31 0.00 0.00 0.00
-1.4: 0.02 0.02 0.00 0.00 0.00
-1.2: 0.05 0.03 0.00 0.01 0.00
-1.0: 0.11 0.06 0.00 0.02 0.01
-0.8: 0.16 0.08 0.00 0.03 0.01
-0.6: 0.31 0.14 0.00 0.06 0.03
-0.4: 0.48 0.22 0.00 0.10 0.05
-0.2: 0.42 0.19 0.00 0.09 0.05
0.0: 0.22 0.10 0.00 0.05 0.03
0.2: 0.01 0.01 0.00 0.00 0.00
5.2: 0.04 0.01 0.01 0.00 0.01
5.4: 0.20 0.03 0.03 0.00 0.06
5.6: 0.33 0.04 0.03 0.00 0.11
5.8: 0.36 0.05 0.02 0.00 0.13
6.0: 0.38 0.05 0.02 0.00 0.14
6.2: 0.40 0.06 0.02 0.00 0.15
6.4: 0.41 0.06 0.02 0.01 0.16
6.6: 0.38 0.06 0.01 0.01 0.15
6.8: 0.30 0.05 0.01 0.00 0.12
7.0: 0.33 0.05 0.01 0.01 0.13
7.2: 0.27 0.05 0.01 0.01 0.10
7.4: 0.31 0.06 0.01 0.01 0.12
7.6: 0.30 0.06 0.02 0.01 0.11
7.8: 0.29 0.06 0.02 0.02 0.09
8.0: 0.36 0.08 0.03 0.03 0.11
8.2: 0.42 0.10 0.03 0.03 0.13
8.4: 0.34 0.08 0.04 0.02 0.10
8.6: 0.24 0.06 0.04 0.02 0.07
8.8: 0.14 0.04 0.05 0.01 0.03
9.0: 0.20 0.06 0.10 0.01 0.03
9.2: 0.05 0.02 0.03 0.00 0.01
10.6: 0.05 0.01 0.00 0.00 0.00
10.8: 0.13 0.01 0.00 0.00 0.01
11.0: 0.13 0.01 0.01 0.00 0.01
11.2: 0.13 0.01 0.01 0.00 0.01
11.4: 0.17 0.02 0.00 0.00 0.01
11.6: 0.24 0.03 0.00 0.00 0.02
11.8: 0.39 0.04 0.01 0.00 0.03
12.0: 0.39 0.04 0.01 0.00 0.03
12.2: 0.33 0.04 0.00 0.00 0.03
12.4: 0.35 0.04 0.00 0.00 0.04
12.6: 0.36 0.04 0.00 0.00 0.03
12.8: 0.39 0.05 0.00 0.00 0.03
13.0: 0.43 0.05 0.00 0.00 0.03
13.2: 0.52 0.06 0.00 0.00 0.04
13.4: 0.45 0.05 0.00 0.00 0.03
13.6: 0.44 0.05 0.00 0.00 0.03
13.8: 0.43 0.05 0.00 0.00 0.03
14.0: 0.39 0.04 0.00 0.00 0.02

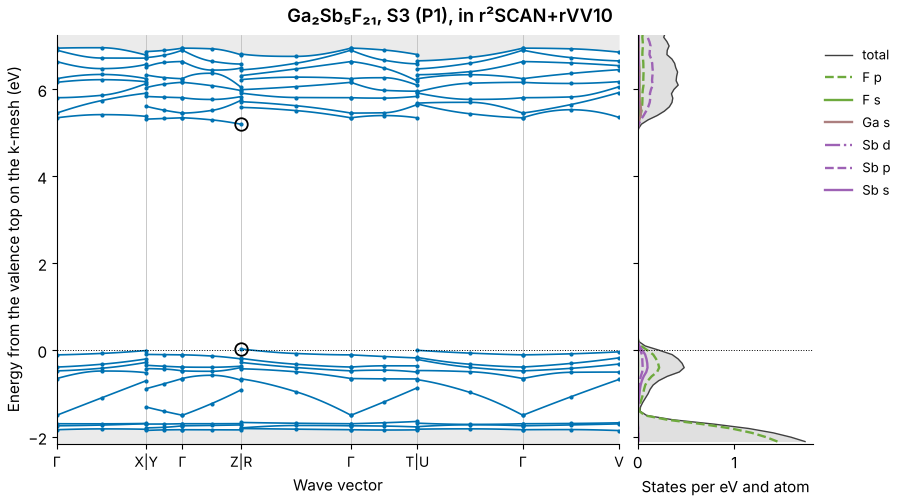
Bands and density of states of S3, in its cell of 28 atoms. The gap is 5.17 eV and indirect. The valence top lies at R with most weight on F p, and the conduction bottom at Z with most on Sb p. Dots are calculated levels and lines join them in order of energy; only 16 bands round the valence top were kept, and any others lie in the grey areas. Rings mark the band edges.

S3003, an ordered state, assigned to no polymorph, has 28 atoms in the cell that was calculated.
Relaxed:
C2; a 11.757, b 7.606, c 9.104, α 90.0, β 98.1, γ 90.0
Ga 4c 0.427 0.037 0.300
Sb 4c 0.849 0.954 0.560
Sb 2a 0.500 0.477 0.000
Sb 4c 0.306 0.929 0.866
F 4c 0.678 0.897 0.625
F 4c 0.770 0.023 0.343
F 4c 0.781 0.183 0.587
F 4c 0.841 0.053 0.079
F 4c 0.909 0.030 0.786
F 2a 0.500 0.734 0.000
F 2b 0.500 0.588 0.500
F 4c 0.369 0.163 0.870
F 4c 0.351 0.987 0.108
F 4c 0.419 0.270 0.268
F 4c 0.449 0.905 0.726
F 2b 0.500 0.089 0.500
Ga has 5 F at 1.80–1.94 Å; Sb has 5 F at 1.93–2.26 Å.
By those neighbours, the Ga polyhedra share corners with one another and form isolated groups; the Sb polyhedra share corners with one another and form chains. All the bonds between cations and anions together form sheets.
Volume 14.39 Å³/atom. Energy +34.2 meV/atom above DFT's lowest, where the learned potential had +36.2 above its own lowest of these.
On the final k-mesh, 4×4×3, the largest force is 0.038 eV/Å.
The gap is 5.13 eV, and the smallest direct one 5.16 eV.
The valence top lies at k = (0.500, 0.500, 0.333) in the calculated cell's axes, and is, by the weights at the k-mesh's own edge, 59% F p, 28% Sb s and 11% Sb p. Its inverse masses along x, y and z are 0.23, 0.30 and 0.18 per electron mass.
The conduction bottom lies at C, and is, by the weights at the k-mesh's own edge, 34% Sb p, 32% Ga s, 19% F p and 10% F s. Its inverse masses along x, y and z are 0.87, 0.79 and -0.27 per electron mass.
The relaxation and the bands in r²SCAN+rVV10 took 27.52 CPU core-hours.
In our DFT code, on that code's own k-mesh, r²SCAN without rVV10 gives a gap of 5.21 eV and the hybrid with 38.4% exact exchange 8.23 eV. That share is 1/ε∞, with ε∞ = 2.60 from r²SCAN's linear response for S4, since this one's own ε∞ wasn't calculated. Adding the shift gives 8.15 eV.
The r²SCAN and hybrid runs together took 1.41 CPU core-hours.

S372, an ordered state, has 56 atoms in the cell that was calculated.
Relaxed:
P1; a 4.838, b 11.740, c 16.110, α 108.2, β 94.1, γ 97.7
Ga 0.144 0.700 0.193
Ga 0.578 0.551 0.130
Ga 0.175 0.206 0.696
Ga 0.607 0.054 0.635
Sb 0.680 0.503 0.366
Sb 0.993 0.683 0.872
Sb 0.172 0.233 0.121
Sb 0.814 0.371 0.900
Sb 0.693 0.425 0.617
Sb 0.667 0.996 0.869
Sb 0.011 0.187 0.378
Sb 0.252 0.722 0.607
Sb 0.809 0.867 0.403
Sb 0.660 0.932 0.125
F 0.558 0.575 0.672
F 0.595 0.168 0.914
F 0.034 0.547 0.603
F 0.468 0.657 0.241
F 0.362 0.347 0.685
F 0.092 0.283 0.809
F 0.914 0.557 0.202
F 0.799 0.703 0.129
F 0.259 0.599 0.087
F 0.685 0.467 0.024
F 0.071 0.564 0.410
F 0.110 0.772 0.994
F 0.737 0.811 0.875
F 0.375 0.421 0.151
F 0.286 0.286 0.246
F 0.296 0.948 0.896
F 0.572 0.501 0.479
F 0.080 0.331 0.977
F 0.100 0.516 0.912
F 0.895 0.453 0.732
F 0.647 0.600 0.894
F 0.373 0.034 0.137
F 0.658 0.690 0.420
F 0.900 0.105 0.163
F 0.498 0.160 0.744
F 0.315 0.838 0.172
F 0.076 0.789 0.304
F 0.950 0.058 0.701
F 0.833 0.204 0.630
F 0.297 0.106 0.590
F 0.705 0.963 0.529
F 0.838 0.306 0.136
F 0.121 0.287 0.500
F 0.820 0.338 0.366
F 0.416 0.922 0.658
F 0.285 0.762 0.733
F 0.885 0.769 0.612
F 0.811 0.032 0.992
F 0.126 0.848 0.474
F 0.073 0.032 0.418
F 0.783 0.965 0.249
F 0.637 0.142 0.405
Ga has 6 F at 1.84–1.98 Å; Sb has 3 to 5 F at 1.92–2.28 Å (uncounted ones from 2.36).
By those neighbours, the Ga polyhedra share edges with one another and form chains; the Sb polyhedra share corners with one another and form isolated groups and chains. All the bonds between cations and anions together form isolated groups and a three-dimensional network.
Volume 15.27 Å³/atom. Energy +16.3 meV/atom above DFT's lowest, where the learned potential had +11.6 above its own lowest of these.
On the final k-mesh, 5×2×2, the largest force is 0.030 eV/Å.
The gap is 4.94 eV, and the smallest direct one 4.98 eV.
The valence top lies at k = (0.400, 0.500, 0.500) in the calculated cell's axes, and is, by the weights at the k-mesh's own edge, 54% F p, 27% Sb s and 17% Sb p. Its inverse masses along x, y and z are 0.09, 0.80 and 0.00 per electron mass.
The conduction bottom lies at k = (0.000, 0.500, 0.500) in the calculated cell's axes, and is, by the weights at the k-mesh's own edge, 44% Ga s, 24% Sb p, 17% F p and 12% F s. Its inverse masses along x, y and z are 0.76, -0.08 and 1.36 per electron mass.
The relaxation and the bands in r²SCAN+rVV10 took 67.87 CPU core-hours.
In our DFT code, on that code's own k-mesh, r²SCAN without rVV10 gives a gap of 5.00 eV and the hybrid with 38.4% exact exchange 8.04 eV. That share is 1/ε∞, with ε∞ = 2.60 from r²SCAN's linear response for S4, since this one's own ε∞ wasn't calculated. Adding the shift gives 7.98 eV.

S4, an ordered state, has 28 atoms in the cell that was calculated.
Its relaxation, from the learned potential's structure, with the volume in Å³/atom, the pressure in GPa, the largest force in eV/Å and the energy in meV/atom above the last step's:
14.997 +2.00 0.711 +3.48
14.699 +2.53 0.736 +3.36
14.803 +0.02 0.101 +0.35
14.851 -0.35 0.181 +0.71
14.822 -0.01 0.054 0.00
14.791 0.00 0.016 0.00
Relaxed:
P1; a 4.705, b 8.968, c 10.204, α 96.3, β 102.0, γ 96.8
Ga 0.226 0.108 0.560
Ga 0.664 0.374 0.558
Sb 0.086 0.073 0.912
Sb 0.842 0.292 0.236
Sb 0.112 0.567 0.913
Sb 0.395 0.741 0.601
Sb 0.703 0.807 0.260
F 0.014 0.826 0.164
F 0.073 0.767 0.859
F 0.454 0.689 0.070
F 0.109 0.016 0.702
F 0.966 0.987 0.412
F 0.489 0.967 0.552
F 0.512 0.257 0.681
F 0.393 0.216 0.433
F 0.952 0.244 0.555
F 0.757 0.447 0.404
F 0.682 0.991 0.830
F 0.578 0.987 0.188
F 0.843 0.194 0.038
F 0.916 0.509 0.696
F 0.456 0.557 0.838
F 0.095 0.269 0.847
F 0.370 0.500 0.550
F 0.775 0.738 0.555
F 0.208 0.713 0.410
F 0.927 0.482 0.171
F 0.429 0.292 0.157
Ga has 6 F at 1.86–1.94 Å; Sb has 4 F at 1.92–2.22 Å.
By those neighbours, the Ga polyhedra share corners and edges with one another and form chains; the Sb polyhedra share corners with one another and form isolated groups. All the bonds between cations and anions together form a three-dimensional network.

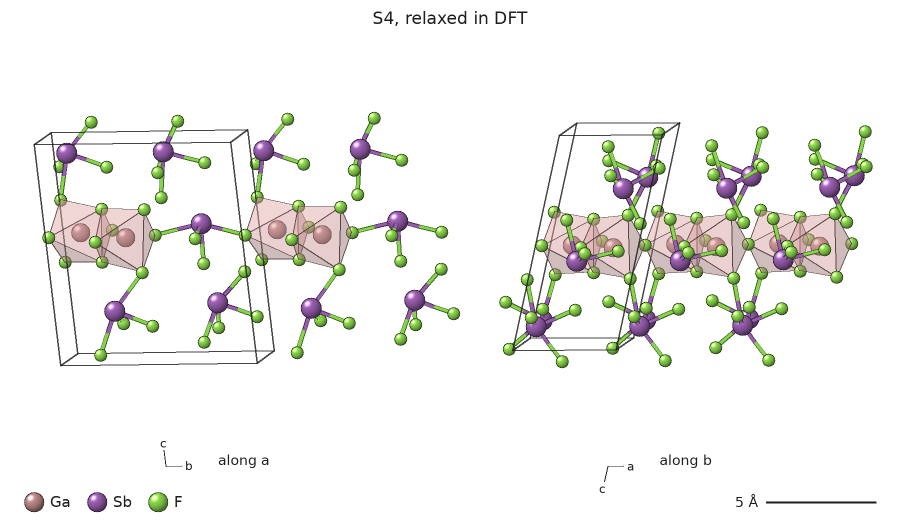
S4, relaxed in DFT, seen along a (left) and along b (right), with its conventional cell outlined. Polyhedra are drawn round Ga.

Volume 14.79 Å³/atom. Energy +4.0 meV/atom above DFT's lowest, where the learned potential had +1.7 above its own lowest of these.
On the final k-mesh, 5×3×3, the largest force is 0.033 eV/Å.
The gap is 5.18 eV, and the smallest direct one 5.28 eV.
The valence top lies at U_2, and is, by the weights at the k-mesh's own edge, 55% F p, 27% Sb s and 16% Sb p. Its inverse masses along x, y and z are 0.22, 0.41 and 0.20 per electron mass.
The conduction bottom lies at V_2, and is, by the weights at the k-mesh's own edge, 38% Ga s, 32% Sb p, 16% F p and 11% F s. Its inverse masses along x, y and z are 0.49, 1.13 and 0.48 per electron mass.
The relaxation and the bands in r²SCAN+rVV10 took 17.52 CPU core-hours.
In our DFT code, on that code's own k-mesh, r²SCAN without rVV10 gives a gap of 5.23 eV and the hybrid with 38.4% exact exchange 8.26 eV. That share is 1/ε∞, with ε∞ = 2.60 from r²SCAN's linear response for this state. Adding the shift gives 8.21 eV.
The r²SCAN and hybrid runs together took 0.73 CPU core-hours.
The bands nearest the valence top, in eV from it:
Γ: -0.64 -0.38 -0.34 -0.17 5.30 5.73 5.90 6.19
X: -0.91 -0.44 -0.33 -0.09 5.59 5.64 5.82 5.97
Y: -0.83 -0.47 -0.35 -0.16 5.30 5.90 6.09 6.24
Z: -0.52 -0.33 -0.21 -0.02 5.34 5.45 5.69 5.80
R_2: -0.52 -0.38 -0.25 -0.07 5.29 5.60 5.67 5.87
T_2: -0.51 -0.34 -0.18 -0.15 5.38 5.57 5.62 5.87
U_2: -0.43 -0.41 -0.25 0.02 5.31 5.49 5.70 5.71
V_2: -0.75 -0.69 -0.40 -0.07 5.21 5.78 6.13 6.21
0.5 of the way from Γ to X: -0.73 -0.42 -0.33 -0.13 5.41 5.67 5.86 6.16
0.5 of the way from Y to Γ: -0.68 -0.45 -0.35 -0.16 5.30 5.83 6.00 6.15
0.5 of the way from Γ to Z: -0.55 -0.35 -0.28 -0.11 5.52 5.61 5.80 6.03
0.5 of the way from R_2 to Γ: -0.54 -0.42 -0.27 -0.15 5.46 5.71 5.80 6.00
0.5 of the way from Γ to T_2: -0.53 -0.37 -0.26 -0.17 5.43 5.67 5.82 6.04
0.5 of the way from U_2 to Γ: -0.56 -0.37 -0.27 -0.10 5.47 5.69 5.79 5.87
0.5 of the way from Γ to V_2: -0.70 -0.49 -0.35 -0.13 5.27 5.75 6.00 6.18
The density of states per eV and atom, smeared by 0.1 eV, against the energy in eV from the valence top. An orbital's share counts only what lies in the atoms' spheres. Energies with no states are left out. Columns: total, F p, Sb s, Sb p.
-8.0: 0.27 0.10 0.08 0.00
-7.8: 0.29 0.11 0.08 0.00
-7.6: 0.26 0.10 0.08 0.00
-7.4: 0.17 0.07 0.05 0.00
-7.2: 0.13 0.05 0.03 0.00
-7.0: 0.18 0.09 0.02 0.00
-6.8: 0.11 0.05 0.01 0.00
-6.6: 0.05 0.03 0.00 0.00
-6.4: 0.10 0.06 0.00 0.00
-6.2: 0.13 0.08 0.01 0.01
-6.0: 0.07 0.04 0.00 0.00
-5.8: 0.06 0.04 0.00 0.00
-5.6: 0.36 0.24 0.00 0.03
-5.4: 0.36 0.23 0.00 0.03
-5.2: 0.26 0.17 0.00 0.01
-5.0: 0.43 0.29 0.01 0.02
-4.8: 0.44 0.29 0.00 0.03
-4.6: 0.61 0.40 0.00 0.04
-4.4: 0.76 0.51 0.00 0.05
-4.2: 0.81 0.55 0.00 0.05
-4.0: 0.90 0.62 0.01 0.05
-3.8: 1.02 0.71 0.01 0.05
-3.6: 1.00 0.71 0.01 0.04
-3.4: 0.94 0.69 0.01 0.02
-3.2: 1.05 0.80 0.00 0.01
-3.0: 1.18 0.91 0.00 0.01
-2.8: 1.41 1.11 0.00 0.01
-2.6: 1.60 1.28 0.00 0.01
-2.4: 1.82 1.49 0.00 0.01
-2.2: 2.10 1.74 0.00 0.01
-2.0: 1.80 1.51 0.00 0.00
-1.8: 0.99 0.84 0.00 0.00
-1.6: 0.12 0.10 0.00 0.00
-1.4: 0.01 0.01 0.00 0.00
-1.2: 0.05 0.03 0.01 0.00
-1.0: 0.10 0.06 0.02 0.01
-0.8: 0.19 0.10 0.03 0.02
-0.6: 0.36 0.17 0.07 0.04
-0.4: 0.48 0.22 0.10 0.06
-0.2: 0.38 0.18 0.08 0.05
0.0: 0.19 0.09 0.04 0.02
0.2: 0.01 0.00 0.00 0.00
5.2: 0.07 0.01 0.00 0.02
5.4: 0.27 0.03 0.00 0.09
5.6: 0.32 0.04 0.00 0.11
5.8: 0.41 0.05 0.00 0.15
6.0: 0.37 0.05 0.00 0.14

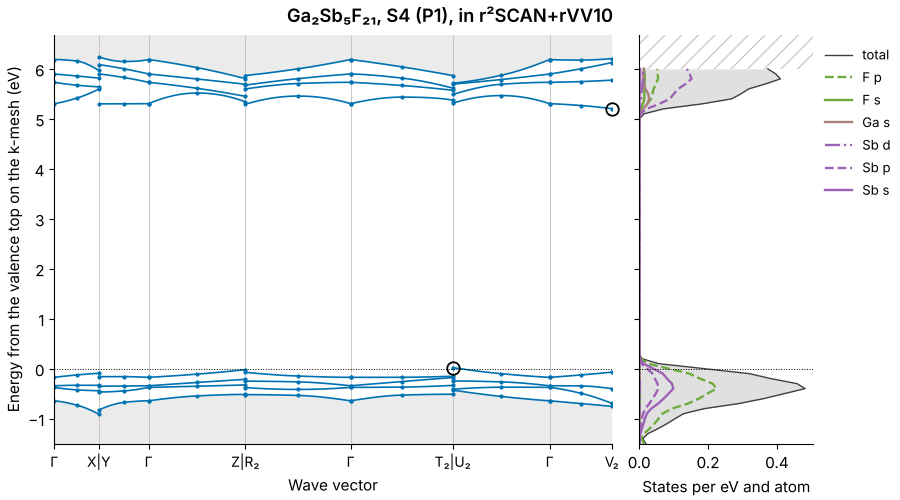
Bands and density of states of S4, in its cell of 28 atoms. The gap is 5.18 eV and indirect. The valence top lies at U₂ with most weight on F p, and the conduction bottom at V₂ with most on Ga s. Dots are calculated levels and lines join them in order of energy; only 8 bands round the valence top were kept, and any others lie in the grey areas. Rings mark the band edges. The density of states is known only up to 6.0 eV, and is hatched above.

S444, an ordered state, has 56 atoms in the cell that was calculated.
Relaxed:
P1; a 4.689, b 13.028, c 15.712, α 107.9, β 92.5, γ 93.6
Ga 0.034 0.478 0.195
Ga 0.499 0.362 0.098
Ga 0.035 0.478 0.695
Ga 0.500 0.362 0.598
Sb 0.756 0.128 0.711
Sb 0.842 0.447 0.918
Sb 0.386 0.780 0.279
Sb 0.354 0.083 0.953
Sb 0.833 0.799 0.038
Sb 0.758 0.128 0.210
Sb 0.843 0.447 0.418
Sb 0.385 0.780 0.780
Sb 0.356 0.082 0.453
Sb 0.833 0.799 0.538
F 0.698 0.097 0.822
F 0.625 0.330 0.983
F 0.501 0.930 0.385
F 0.166 0.132 0.737
F 0.182 0.433 0.074
F 0.745 0.109 0.004
F 0.207 0.616 0.218
F 0.315 0.225 0.072
F 0.353 0.408 0.716
F 0.442 0.462 0.896
F 0.826 0.307 0.821
F 0.707 0.507 0.135
F 0.435 0.777 0.061
F 0.839 0.641 0.986
F 0.264 0.011 0.540
F 0.940 0.776 0.150
F 0.018 0.805 0.329
F 0.832 0.334 0.154
F 0.899 0.510 0.809
F 0.759 0.969 0.156
F 0.495 0.722 0.874
F 0.698 0.097 0.322
F 0.627 0.329 0.483
F 0.499 0.931 0.885
F 0.168 0.131 0.237
F 0.183 0.433 0.574
F 0.747 0.109 0.504
F 0.208 0.616 0.718
F 0.316 0.224 0.572
F 0.352 0.408 0.216
F 0.442 0.461 0.396
F 0.829 0.307 0.321
F 0.708 0.507 0.635
F 0.435 0.777 0.561
F 0.839 0.641 0.486
F 0.261 0.011 0.040
F 0.939 0.776 0.651
F 0.016 0.805 0.829
F 0.834 0.334 0.654
F 0.898 0.510 0.309
F 0.759 0.969 0.656
F 0.496 0.722 0.373
Ga has 6 F at 1.85–1.97 Å; Sb has 3 or 4 F at 1.92–2.30 Å.
By those neighbours, the Ga polyhedra share edges with one another and form chains; the Sb polyhedra share corners with one another and form isolated groups. All the bonds between cations and anions together form isolated groups and a three-dimensional network.
Volume 16.24 Å³/atom. Energy +21.2 meV/atom above DFT's lowest, where the learned potential had +12.2 above its own lowest of these.
On the final k-mesh, 5×2×2, the largest force is 0.041 eV/Å.
The gap is 4.70 eV, and the smallest direct one 4.98 eV.
The valence top lies at k = (0.400, 0.000, 0.000) in the calculated cell's axes, and is, by the weights at the k-mesh's own edge, 53% F p, 27% Sb s and 18% Sb p. Its inverse masses along x, y and z are 0.44, 0.77 and 0.45 per electron mass.
The conduction bottom lies at k = (0.000, 0.500, 0.000) in the calculated cell's axes, and is, by the weights at the k-mesh's own edge, 40% Ga s, 28% Sb p, 18% F p and 11% F s. Its inverse masses along x, y and z are 0.89, 0.90 and 1.21 per electron mass.
The relaxation and the bands in r²SCAN+rVV10 took 5676 s on 60 CPU cores (Intel(R) Xeon(R) Processor).
In our DFT code, on that code's own k-mesh, r²SCAN without rVV10 gives a gap of 4.71 eV and the hybrid with 37.1% exact exchange 7.56 eV. That share is 1/ε∞, with ε∞ = 2.70 from r²SCAN's linear response for S2, since this one's own ε∞ wasn't calculated. Adding the shift gives 7.55 eV.

S486, an ordered state, has 28 atoms in the cell that was calculated.
Relaxed:
P1; a 4.826, b 8.861, c 11.284, α 107.2, β 97.4, γ 98.9
Ga 0.724 0.945 0.503
Ga 0.144 0.747 0.433
Sb 0.255 0.869 0.129
Sb 0.523 0.632 0.802
Sb 0.237 0.385 0.139
Sb 0.837 0.348 0.471
Sb 0.499 0.126 0.827
F 0.906 0.188 0.889
F 0.227 0.092 0.152
F 0.491 0.259 0.015
F 0.364 0.931 0.402
F 0.660 0.094 0.647
F 0.908 0.107 0.451
F 0.806 0.788 0.360
F 0.065 0.909 0.581
F 0.500 0.764 0.532
F 0.967 0.593 0.494
F 0.660 0.941 0.188
F 0.696 0.843 0.793
F 0.816 0.669 0.948
F 0.196 0.612 0.283
F 0.378 0.556 0.071
F 0.591 0.426 0.256
F 0.341 0.856 0.962
F 0.073 0.324 0.343
F 0.187 0.392 0.590
F 0.493 0.335 0.805
F 0.783 0.542 0.695
Ga has 6 F at 1.84–1.97 Å; Sb has 3 or 4 F at 1.92–2.23 Å.
By those neighbours, the Ga polyhedra share edges with one another and form chains; the Sb polyhedra share corners with one another and form isolated groups. All the bonds between cations and anions together form isolated groups and a three-dimensional network.
Volume 15.98 Å³/atom. Energy +21.4 meV/atom above DFT's lowest, where the learned potential had +12.5 above its own lowest of these.
On the final k-mesh, 5×3×2, the largest force is 0.035 eV/Å.
The gap is 4.94 eV, and the smallest direct one 5.20 eV.
The valence top lies at Z, and is, by the weights at the k-mesh's own edge, 55% F p, 26% Sb s and 17% Sb p. Its inverse masses along x, y and z are 0.29, 0.61 and 0.16 per electron mass.
The conduction bottom lies at Y, and is, by the weights at the k-mesh's own edge, 38% Ga s, 28% Sb p, 19% F p and 11% F s. Its inverse masses along x, y and z are 0.80, 0.87 and 0.09 per electron mass.
The relaxation and the bands in r²SCAN+rVV10 took 20.03 CPU core-hours.
In our DFT code, on that code's own k-mesh, r²SCAN without rVV10 gives a gap of 4.99 eV and the hybrid with 38.4% exact exchange 8.02 eV. That share is 1/ε∞, with ε∞ = 2.60 from r²SCAN's linear response for S4, since this one's own ε∞ wasn't calculated. Adding the shift gives 7.96 eV.
The r²SCAN and hybrid runs together took 0.89 CPU core-hours.

S489, an ordered state, has 28 atoms in the cell that was calculated.
Relaxed:
P1; a 4.691, b 8.595, c 11.553, α 103.0, β 97.3, γ 98.9
Ga 0.100 0.039 0.529
Ga 0.679 0.245 0.604
Sb 0.766 0.017 0.871
Sb 0.887 0.374 0.193
Sb 0.100 0.576 0.883
Sb 0.437 0.651 0.545
Sb 0.578 0.861 0.212
F 0.855 0.898 0.988
F 0.704 0.801 0.750
F 0.386 0.706 0.046
F 0.813 0.213 0.282
F 0.860 0.922 0.389
F 0.199 0.847 0.559
F 0.363 0.168 0.675
F 0.425 0.101 0.459
F 0.799 0.037 0.623
F 0.987 0.243 0.518
F 0.347 0.957 0.870
F 0.706 0.188 0.051
F 0.016 0.431 0.986
F 0.904 0.350 0.752
F 0.453 0.497 0.854
F 0.179 0.601 0.654
F 0.560 0.426 0.568
F 0.113 0.526 0.417
F 0.441 0.679 0.276
F 0.919 0.771 0.177
F 0.267 0.316 0.182
Ga has 6 F at 1.84–2.00 Å; Sb has 3 or 4 F at 1.92–2.19 Å.
By those neighbours, the Ga polyhedra share edges with one another and form chains; the Sb polyhedra share corners with one another and form isolated groups. All the bonds between cations and anions together form isolated groups and a three-dimensional network.
Volume 15.79 Å³/atom. Energy +20.5 meV/atom above DFT's lowest, where the learned potential had +12.5 above its own lowest of these.
On the final k-mesh, 5×3×2, the largest force is 0.032 eV/Å.
The gap is 5.00 eV, and the smallest direct one 5.26 eV.
The valence top lies at Z, and is, by the weights at the k-mesh's own edge, 54% F p, 25% Sb s and 19% Sb p. Its inverse masses along x, y and z are 0.09, 0.34 and 0.28 per electron mass.
The conduction bottom lies at V_2, and is, by the weights at the k-mesh's own edge, 42% Ga s, 27% Sb p, 17% F p and 12% F s. Its inverse masses along x, y and z are 1.09, 1.50 and 0.59 per electron mass.
The relaxation and the bands in r²SCAN+rVV10 took 21.78 CPU core-hours.
In our DFT code, on that code's own k-mesh, r²SCAN without rVV10 gives a gap of 5.05 eV and the hybrid with 38.4% exact exchange 8.08 eV. That share is 1/ε∞, with ε∞ = 2.60 from r²SCAN's linear response for S4, since this one's own ε∞ wasn't calculated. Adding the shift gives 8.03 eV.
The r²SCAN and hybrid runs together took 0.76 CPU core-hours.

S5, an ordered state, has 28 atoms in the cell that was calculated.
Its relaxation, from the learned potential's structure, with the volume in Å³/atom, the pressure in GPa, the largest force in eV/Å and the energy in meV/atom above the last step's:
15.025 +1.97 0.768 +4.17
14.726 +2.38 0.774 +3.68
14.642 +0.02 0.131 +0.40
14.704 -0.24 0.118 +0.51
14.694 -0.03 0.034 0.00
Relaxed:
P1; a 4.778, b 7.351, c 11.798, α 83.1, β 89.9, γ 89.4
Ga 0.938 0.472 0.440
Ga 0.928 0.212 0.269
Sb 0.650 0.058 0.989
Sb 0.144 0.551 0.005
Sb 0.884 0.119 0.685
Sb 0.375 0.629 0.697
Sb 0.469 0.828 0.325
F 0.844 0.955 0.846
F 0.619 0.262 0.767
F 0.359 0.722 0.860
F 0.978 0.211 0.968
F 0.174 0.020 0.242
F 0.711 0.413 0.314
F 0.148 0.270 0.395
F 0.388 0.693 0.090
F 0.116 0.454 0.778
F 0.677 0.154 0.156
F 0.889 0.866 0.065
F 0.473 0.402 0.980
F 0.692 0.663 0.465
F 0.190 0.501 0.557
F 0.727 0.311 0.545
F 0.269 0.883 0.457
F 0.134 0.634 0.331
F 0.717 0.049 0.372
F 0.564 0.979 0.648
F 0.128 0.377 0.164
F 0.050 0.788 0.670
Ga has 6 F at 1.87–1.94 Å; Sb has 4 or 5 F at 1.90–2.24 Å.
By those neighbours, the Ga polyhedra share edges with one another and form isolated groups; the Sb polyhedra share corners with one another and form isolated groups. All the bonds between cations and anions together form a three-dimensional network.

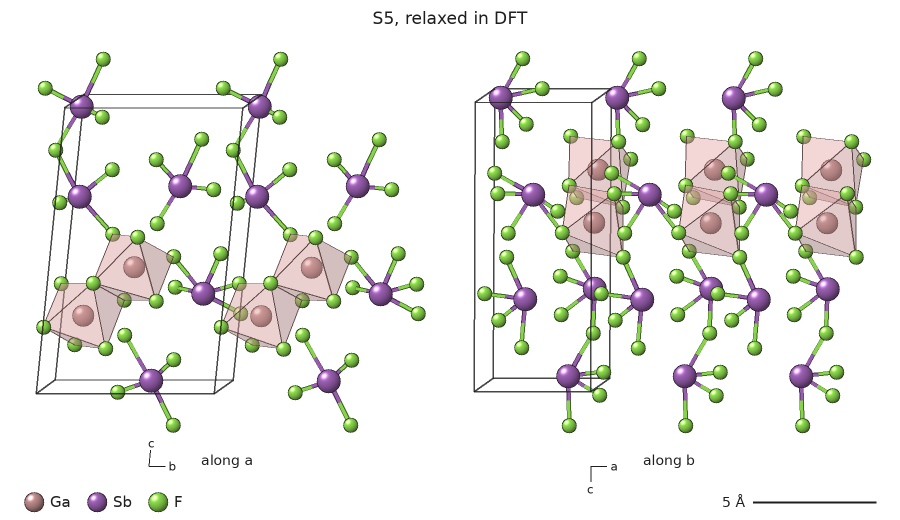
S5, relaxed in DFT, seen along a (left) and along b (right), with its conventional cell outlined. Polyhedra are drawn round Ga.

Volume 14.69 Å³/atom. Energy +0.2 meV/atom above DFT's lowest, where the learned potential had +1.8 above its own lowest of these.
On the final k-mesh, 5×3×2, the largest force is 0.037 eV/Å.
The gap is 5.21 eV, and the smallest direct one 5.34 eV.
The valence top lies at V, and is, by the weights at the k-mesh's own edge, 56% F p, 28% Sb s and 14% Sb p. Its inverse masses along x, y and z are 0.17, 0.12 and 0.35 per electron mass.
The conduction bottom lies at Z, and is, by the weights at the k-mesh's own edge, 58% Sb p, 20% F p, 8% F s, 8% Ga s and 4% Sb d. Its inverse masses along x, y and z are 0.95, 0.49 and 0.81 per electron mass.
The relaxation and the bands in r²SCAN+rVV10 took 2182 s on 60 CPU cores (AMD EPYC).
In our DFT code, on that code's own k-mesh, r²SCAN without rVV10 gives a gap of 5.28 eV and the hybrid with 37.1% exact exchange 8.15 eV. That share is 1/ε∞, with ε∞ = 2.70 from r²SCAN's linear response for S2, since this one's own ε∞ wasn't calculated. Adding the shift gives 8.08 eV.
The bands nearest the valence top, in eV from it:
Γ: -1.79 -1.66 -1.55 -1.43 -0.62 -0.51 -0.21 -0.17 5.25 5.50 5.75 6.10 6.50 6.82 6.92 7.09
X: -1.75 -1.67 -1.56 -0.66 -0.55 -0.17 -0.12 -0.06 5.60 6.08 6.13 6.27 6.41 6.57 6.67 6.81
Y: -1.83 -1.72 -1.53 -1.27 -0.81 -0.48 -0.25 -0.09 5.25 5.66 5.72 6.12 6.41 6.50 6.87 7.10
Z: -1.75 -1.68 -1.58 -0.85 -0.76 -0.36 -0.27 -0.14 5.22 5.82 5.86 6.00 6.05 6.33 6.55 6.91
R: -1.77 -1.70 -1.55 -0.58 -0.55 -0.22 -0.10 -0.04 5.77 5.77 5.98 6.15 6.24 6.27 6.50 6.81
T: -1.78 -1.68 -1.57 -0.81 -0.75 -0.38 -0.34 -0.10 5.33 5.76 5.86 6.01 6.08 6.11 6.53 7.12
U: -1.79 -1.69 -1.54 -0.62 -0.55 -0.16 -0.09 -0.06 5.79 5.83 5.91 6.00 6.26 6.49 6.53 6.77
V: -1.76 -1.68 -1.56 -0.60 -0.54 -0.27 -0.17 0.01 5.59 6.04 6.11 6.33 6.42 6.61 6.75 6.76
0.5 of the way from Γ to X: -1.76 -1.67 -1.55 -1.06 -0.51 -0.38 -0.16 -0.13 5.44 5.75 6.02 6.26 6.42 6.56 6.68 6.92
0.5 of the way from Y to Γ: -1.80 -1.70 -1.53 -1.35 -0.71 -0.49 -0.24 -0.12 5.25 5.57 5.74 6.13 6.44 6.66 6.86 7.12
0.5 of the way from Γ to Z: -1.75 -1.68 -1.56 -1.18 -0.62 -0.47 -0.21 -0.17 5.27 5.52 5.78 6.07 6.38 6.57 6.72 6.96
0.5 of the way from R to Γ: -1.75 -1.69 -1.56 -0.92 -0.54 -0.36 -0.16 -0.08 5.61 5.76 5.88 6.08 6.28 6.36 6.65 6.82
0.5 of the way from Γ to T: -1.78 -1.68 -1.55 -1.15 -0.66 -0.45 -0.26 -0.13 5.35 5.52 5.79 5.95 6.32 6.52 6.82 7.08
0.5 of the way from U to Γ: -1.75 -1.68 -1.56 -0.94 -0.53 -0.34 -0.15 -0.10 5.56 5.79 5.90 6.11 6.20 6.44 6.63 6.82
0.5 of the way from Γ to V: -1.75 -1.69 -1.55 -1.02 -0.53 -0.43 -0.18 -0.08 5.49 5.80 5.90 6.30 6.37 6.53 6.73 6.93
The density of states per eV and atom, smeared by 0.1 eV, against the energy in eV from the valence top. An orbital's share counts only what lies in the atoms' spheres. Energies with no states are left out. Columns: total, F p, Ga s, Sb s, Sb p.
-8.0: 0.39 0.14 0.01 0.13 0.00
-7.8: 0.30 0.11 0.00 0.10 0.00
-7.6: 0.29 0.11 0.01 0.09 0.00
-7.4: 0.17 0.07 0.00 0.05 0.00
-7.2: 0.04 0.02 0.00 0.01 0.00
-7.0: 0.01 0.01 0.00 0.00 0.00
-6.8: 0.10 0.06 0.02 0.01 0.00
-6.6: 0.19 0.10 0.03 0.01 0.01
-6.4: 0.18 0.10 0.02 0.01 0.01
-6.2: 0.16 0.09 0.02 0.01 0.01
-6.0: 0.05 0.03 0.01 0.00 0.00
-5.8: 0.01 0.01 0.00 0.00 0.00
-5.6: 0.15 0.10 0.00 0.00 0.01
-5.4: 0.43 0.28 0.00 0.00 0.03
-5.2: 0.42 0.28 0.00 0.00 0.03
-5.0: 0.48 0.32 0.00 0.00 0.03
-4.8: 0.49 0.33 0.00 0.00 0.03
-4.6: 0.64 0.42 0.00 0.00 0.05
-4.4: 0.78 0.52 0.00 0.00 0.06
-4.2: 0.82 0.56 0.00 0.00 0.05
-4.0: 0.75 0.51 0.00 0.01 0.04
-3.8: 0.95 0.66 0.00 0.01 0.04
-3.6: 0.99 0.70 0.00 0.01 0.03
-3.4: 0.92 0.67 0.00 0.00 0.02
-3.2: 1.02 0.77 0.00 0.00 0.02
-3.0: 1.05 0.81 0.00 0.00 0.01
-2.8: 1.35 1.06 0.00 0.00 0.01
-2.6: 1.59 1.28 0.00 0.00 0.01
-2.4: 1.69 1.38 0.00 0.00 0.01
-2.2: 2.01 1.66 0.00 0.00 0.01
-2.0: 1.71 1.44 0.00 0.00 0.01
-1.8: 1.12 0.94 0.00 0.00 0.00
-1.6: 0.57 0.48 0.00 0.00 0.00
-1.4: 0.11 0.09 0.00 0.00 0.00
-1.2: 0.04 0.02 0.00 0.01 0.00
-1.0: 0.10 0.05 0.00 0.02 0.01
-0.8: 0.16 0.08 0.00 0.03 0.01
-0.6: 0.37 0.17 0.00 0.07 0.04
-0.4: 0.30 0.14 0.00 0.06 0.03
-0.2: 0.52 0.24 0.00 0.11 0.06
0.0: 0.27 0.12 0.00 0.06 0.03
0.2: 0.01 0.00 0.00 0.00 0.00
5.2: 0.04 0.01 0.01 0.00 0.01
5.4: 0.14 0.02 0.02 0.00 0.04
5.6: 0.28 0.04 0.03 0.00 0.09
5.8: 0.35 0.05 0.02 0.00 0.12
6.0: 0.41 0.06 0.02 0.00 0.15
6.2: 0.42 0.06 0.02 0.00 0.15
6.4: 0.41 0.06 0.02 0.00 0.16
6.6: 0.37 0.06 0.01 0.00 0.14
6.8: 0.31 0.05 0.01 0.00 0.13
7.0: 0.40 0.07 0.01 0.00 0.17
7.2: 0.25 0.04 0.01 0.00 0.10
7.4: 0.33 0.06 0.02 0.01 0.12
7.6: 0.29 0.05 0.02 0.01 0.10
7.8: 0.23 0.05 0.02 0.01 0.07
8.0: 0.41 0.09 0.04 0.03 0.12
8.2: 0.37 0.08 0.04 0.03 0.10
8.4: 0.39 0.09 0.05 0.03 0.11
8.6: 0.31 0.08 0.06 0.02 0.08
8.8: 0.11 0.03 0.05 0.01 0.02
9.0: 0.16 0.05 0.10 0.00 0.02
9.2: 0.09 0.03 0.06 0.00 0.01
9.4: 0.01 0.00 0.00 0.00 0.00
10.6: 0.04 0.01 0.00 0.00 0.00
10.8: 0.11 0.01 0.00 0.00 0.01
11.0: 0.14 0.02 0.01 0.00 0.01
11.2: 0.07 0.01 0.00 0.00 0.01
11.4: 0.13 0.01 0.01 0.00 0.01
11.6: 0.24 0.03 0.01 0.00 0.02
11.8: 0.34 0.04 0.01 0.00 0.03
12.0: 0.35 0.04 0.01 0.00 0.03
12.2: 0.29 0.03 0.01 0.00 0.02
12.4: 0.36 0.04 0.01 0.00 0.03
12.6: 0.39 0.04 0.01 0.00 0.04
12.8: 0.46 0.05 0.01 0.00 0.04
13.0: 0.43 0.05 0.01 0.00 0.03
13.2: 0.49 0.06 0.01 0.00 0.03
13.4: 0.44 0.05 0.00 0.00 0.03
13.6: 0.51 0.06 0.00 0.00 0.03
13.8: 0.44 0.05 0.00 0.00 0.03
14.0: 0.51 0.06 0.01 0.00 0.03

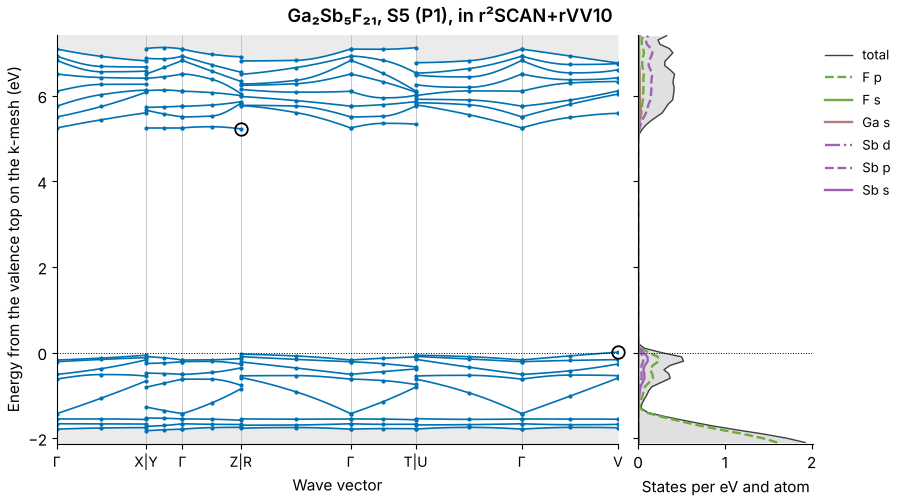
Bands and density of states of S5, in its cell of 28 atoms. The gap is 5.21 eV and indirect. The valence top lies at V with most weight on F p, and the conduction bottom at Z with most on Sb p. Dots are calculated levels and lines join them in order of energy; only 16 bands round the valence top were kept, and any others lie in the grey areas. Rings mark the band edges.

S6, an ordered state, has 56 atoms in the cell that was calculated.
Its relaxation, from the learned potential's structure, with the volume in Å³/atom, the pressure in GPa, the largest force in eV/Å and the energy in meV/atom above the last step's:
14.554 +2.04 0.783 +3.96
14.265 +2.60 0.793 +3.72
14.303 +0.03 0.141 +0.37
14.409 -0.31 0.105 +0.33
14.354 +0.09 0.040 -0.01
14.380 -0.11 0.037 0.00
Relaxed:
P1; a 9.075, b 9.361, c 10.131, α 90.6, β 92.3, γ 110.5
Ga 0.392 0.932 0.442
Ga 0.559 0.236 0.218
Ga 0.399 0.433 0.443
Ga 0.556 0.728 0.218
Sb 0.123 0.642 0.671
Sb 0.975 0.374 0.328
Sb 0.341 0.899 0.974
Sb 0.658 0.264 0.671
Sb 0.847 0.108 0.994
Sb 0.115 0.146 0.672
Sb 0.959 0.868 0.337
Sb 0.337 0.403 0.970
Sb 0.622 0.782 0.691
Sb 0.854 0.617 0.990
F 0.536 0.013 0.889
F 0.998 0.031 0.213
F 0.216 0.963 0.358
F 0.012 0.789 0.087
F 0.318 0.799 0.760
F 0.563 0.851 0.076
F 0.794 0.259 0.887
F 0.257 0.746 0.508
F 0.749 0.724 0.572
F 0.566 0.890 0.532
F 0.791 0.986 0.719
F 0.715 0.167 0.143
F 0.248 0.033 0.886
F 0.036 0.172 0.869
F 0.400 0.074 0.121
F 0.400 0.060 0.584
F 0.987 0.270 0.624
F 0.967 0.024 0.470
F 0.411 0.806 0.296
F 0.735 0.376 0.314
F 0.544 0.099 0.359
F 0.521 0.551 0.896
F 0.004 0.537 0.207
F 0.225 0.474 0.355
F 0.006 0.284 0.089
F 0.514 0.279 0.796
F 0.569 0.366 0.082
F 0.798 0.769 0.889
F 0.240 0.261 0.508
F 0.268 0.344 0.753
F 0.558 0.372 0.538
F 0.792 0.476 0.719
F 0.722 0.671 0.143
F 0.223 0.537 0.917
F 0.041 0.692 0.858
F 0.395 0.563 0.131
F 0.414 0.567 0.582
F 0.047 0.803 0.626
F 0.973 0.522 0.466
F 0.408 0.302 0.300
F 0.728 0.879 0.310
F 0.550 0.593 0.356
Ga has 6 F at 1.83–1.95 Å; Sb has 3 or 4 F at 1.90–2.32 Å (uncounted ones from 2.41).
By those neighbours, the Ga polyhedra share corners with one another and form chains; the Sb polyhedra share corners with one another and form isolated groups. All the bonds between cations and anions together form a three-dimensional network.

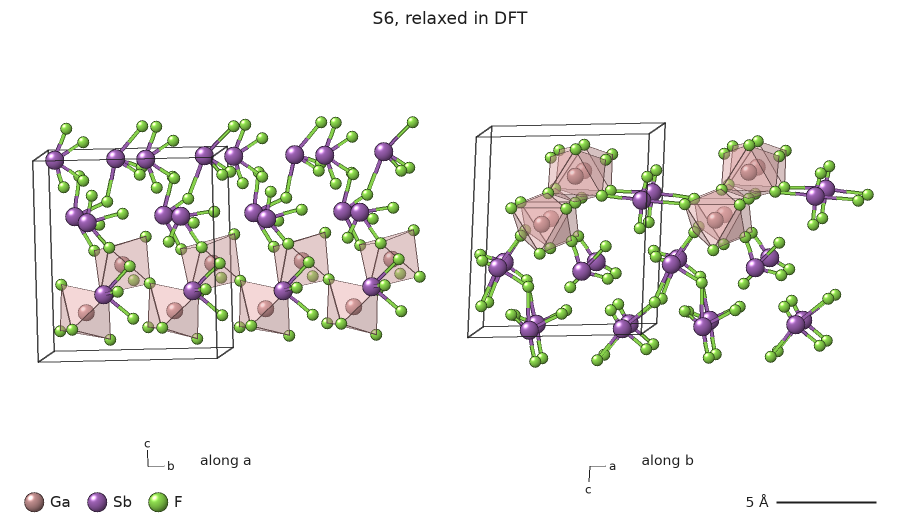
S6, relaxed in DFT, seen along a (left) and along b (right), with its conventional cell outlined. Polyhedra are drawn round Ga.

Volume 14.38 Å³/atom. Energy +1.6 meV/atom above DFT's lowest, where the learned potential had +2.5 above its own lowest of these.
On the final k-mesh, 3×3×3, the largest force is 0.032 eV/Å.
The gap is 5.06 eV, and direct to within 0.005 eV.
The valence top lies at k = (0.333, 0.000, 0.000) in the calculated cell's axes, and is, by the weights at the k-mesh's own edge, 57% F p, 27% Sb s and 13% Sb p. Its inverse masses along x, y and z are 0.12, 0.13 and 0.05 per electron mass.
The conduction bottom lies at k = (-0.333, 0.000, 0.333) in the calculated cell's axes, and is, by the weights at the k-mesh's own edge, 40% Sb p, 28% Ga s, 18% F p and 10% F s. Its inverse masses along x, y and z are 0.34, 0.69 and 0.37 per electron mass.
The relaxation and the bands in r²SCAN+rVV10 took 7872 s on 60 CPU cores (AMD EPYC).
In our DFT code, on that code's own k-mesh, r²SCAN without rVV10 gives a gap of 5.05 eV and the hybrid with 37.1% exact exchange 8.01 eV. That share is 1/ε∞, with ε∞ = 2.70 from r²SCAN's linear response for S2, since this one's own ε∞ wasn't calculated. Adding the shift gives 8.03 eV.
The density of states per eV and atom, smeared by 0.1 eV, against the energy in eV from the valence top. An orbital's share counts only what lies in the atoms' spheres. Energies with no states are left out. Columns: total, F p, Ga s, Sb s, Sb p.
-8.0: 0.37 0.14 0.01 0.11 0.00
-7.8: 0.29 0.11 0.01 0.09 0.00
-7.6: 0.21 0.08 0.01 0.06 0.00
-7.4: 0.10 0.04 0.00 0.03 0.00
-7.2: 0.02 0.01 0.00 0.00 0.00
-7.0: 0.05 0.03 0.01 0.00 0.00
-6.8: 0.18 0.10 0.02 0.02 0.00
-6.6: 0.14 0.08 0.02 0.01 0.00
-6.4: 0.11 0.06 0.01 0.01 0.00
-6.2: 0.11 0.07 0.01 0.00 0.01
-6.0: 0.08 0.05 0.01 0.00 0.00
-5.8: 0.05 0.03 0.00 0.00 0.00
-5.6: 0.31 0.20 0.00 0.00 0.03
-5.4: 0.36 0.24 0.00 0.00 0.03
-5.2: 0.35 0.23 0.00 0.00 0.02
-5.0: 0.45 0.30 0.00 0.00 0.03
-4.8: 0.56 0.37 0.00 0.00 0.04
-4.6: 0.69 0.46 0.00 0.01 0.05
-4.4: 0.74 0.50 0.00 0.01 0.05
-4.2: 0.82 0.56 0.00 0.01 0.04
-4.0: 0.94 0.64 0.00 0.01 0.04
-3.8: 0.93 0.65 0.00 0.01 0.03
-3.6: 0.91 0.66 0.00 0.01 0.02
-3.4: 0.87 0.65 0.00 0.00 0.02
-3.2: 1.05 0.80 0.00 0.00 0.02
-3.0: 1.24 0.97 0.00 0.00 0.01
-2.8: 1.36 1.07 0.00 0.00 0.01
-2.6: 1.52 1.22 0.00 0.00 0.01
-2.4: 1.68 1.37 0.00 0.00 0.01
-2.2: 1.78 1.47 0.00 0.00 0.01
-2.0: 1.58 1.32 0.00 0.00 0.01
-1.8: 1.13 0.95 0.00 0.00 0.00
-1.6: 0.58 0.49 0.00 0.00 0.00
-1.4: 0.13 0.11 0.00 0.00 0.00
-1.2: 0.05 0.03 0.00 0.01 0.00
-1.0: 0.09 0.05 0.00 0.01 0.01
-0.8: 0.16 0.08 0.00 0.03 0.01
-0.6: 0.38 0.19 0.00 0.08 0.04
-0.4: 0.44 0.21 0.00 0.09 0.05
-0.2: 0.41 0.19 0.00 0.09 0.04
0.0: 0.25 0.12 0.00 0.05 0.03
0.2: 0.01 0.01 0.00 0.00 0.00
5.0: 0.03 0.00 0.01 0.00 0.01
5.2: 0.16 0.02 0.02 0.00 0.05
5.4: 0.23 0.03 0.02 0.00 0.08
5.6: 0.29 0.04 0.02 0.00 0.11
5.8: 0.37 0.05 0.02 0.00 0.14
6.0: 0.33 0.05 0.02 0.00 0.13
6.2: 0.38 0.06 0.02 0.00 0.15
6.4: 0.36 0.06 0.01 0.00 0.14
6.6: 0.35 0.06 0.01 0.00 0.14
6.8: 0.32 0.05 0.02 0.00 0.12
7.0: 0.33 0.06 0.02 0.01 0.13
7.2: 0.33 0.06 0.02 0.01 0.13
7.4: 0.32 0.06 0.02 0.01 0.12
7.6: 0.30 0.06 0.03 0.01 0.10
7.8: 0.34 0.07 0.03 0.02 0.11
8.0: 0.29 0.06 0.03 0.02 0.09
8.2: 0.27 0.06 0.03 0.02 0.08
8.4: 0.31 0.07 0.04 0.02 0.09
8.6: 0.30 0.08 0.05 0.02 0.09
8.8: 0.18 0.05 0.04 0.01 0.05
9.0: 0.10 0.03 0.05 0.00 0.02
9.2: 0.12 0.04 0.09 0.00 0.01
9.4: 0.05 0.02 0.04 0.00 0.01
10.6: 0.02 0.00 0.00 0.00 0.00
10.8: 0.05 0.00 0.00 0.00 0.01
11.0: 0.12 0.01 0.01 0.00 0.01
11.2: 0.19 0.02 0.01 0.00 0.01
11.4: 0.24 0.03 0.01 0.00 0.02
11.6: 0.29 0.04 0.01 0.00 0.02
11.8: 0.29 0.03 0.01 0.00 0.02
12.0: 0.34 0.04 0.01 0.00 0.02
12.2: 0.39 0.05 0.01 0.00 0.02
12.4: 0.35 0.04 0.01 0.00 0.02
12.6: 0.34 0.04 0.01 0.00 0.02
12.8: 0.39 0.04 0.01 0.00 0.03
13.0: 0.43 0.05 0.01 0.00 0.03
13.2: 0.41 0.05 0.01 0.00 0.02
13.4: 0.40 0.05 0.01 0.00 0.02
13.6: 0.41 0.05 0.01 0.00 0.02
13.8: 0.41 0.05 0.01 0.00 0.02

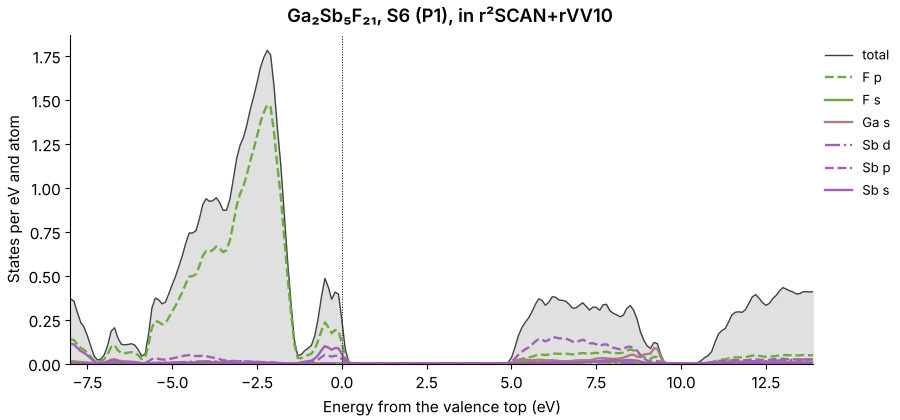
Density of states of S6, smeared by 0.1 eV. The gap on the k-mesh is 5.06 eV. The valence top has most weight on F p, and the conduction bottom on Sb p. No bands along a path were calculated for this cell of 56 atoms.

S605, an ordered state, has 56 atoms in the cell that was calculated.
Relaxed:
P1; a 9.072, b 9.191, c 11.010, α 102.2, β 96.7, γ 99.0
Ga 0.579 0.922 0.445
Ga 0.315 0.688 0.446
Ga 0.583 0.421 0.449
Ga 0.317 0.186 0.449
Sb 0.641 0.974 0.119
Sb 0.636 0.565 0.774
Sb 0.138 0.969 0.109
Sb 0.950 0.835 0.416
Sb 0.144 0.712 0.755
Sb 0.657 0.476 0.119
Sb 0.640 0.067 0.774
Sb 0.160 0.478 0.105
Sb 0.957 0.329 0.423
Sb 0.142 0.208 0.753
F 0.145 0.786 0.956
F 0.861 0.015 0.157
F 0.352 0.811 0.802
F 0.354 0.971 0.144
F 0.979 0.429 0.597
F 0.726 0.803 0.471
F 0.440 0.757 0.332
F 0.462 0.846 0.561
F 0.451 0.559 0.472
F 0.709 0.556 0.591
F 0.748 0.685 0.198
F 0.847 0.575 0.827
F 0.627 0.592 0.972
F 0.190 0.545 0.312
F 0.084 0.794 0.177
F 0.677 0.972 0.314
F 0.188 0.828 0.432
F 0.940 0.627 0.432
F 0.225 0.634 0.578
F 0.204 0.536 0.803
F 0.679 0.786 0.810
F 0.170 0.040 0.829
F 0.948 0.445 0.128
F 0.089 0.316 0.931
F 0.661 0.488 0.316
F 0.004 0.904 0.597
F 0.725 0.292 0.446
F 0.421 0.285 0.337
F 0.486 0.320 0.564
F 0.438 0.041 0.411
F 0.681 0.076 0.584
F 0.637 0.180 0.194
F 0.853 0.070 0.793
F 0.681 0.088 0.973
F 0.167 0.074 0.312
F 0.183 0.294 0.154
F 0.451 0.505 0.132
F 0.194 0.334 0.478
F 0.946 0.138 0.473
F 0.258 0.114 0.586
F 0.349 0.293 0.827
F 0.681 0.289 0.816
Ga has 6 F at 1.87–1.94 Å; Sb has 4 F at 1.91–2.31 Å.
By those neighbours, the Ga polyhedra share corners and edges with one another and form chains; the Sb polyhedra share corners with one another and form isolated groups. All the bonds between cations and anions together form a three-dimensional network.
Volume 15.63 Å³/atom. Energy +18.4 meV/atom above DFT's lowest, where the learned potential had +13.6 above its own lowest of these.
On the final k-mesh, 3×3×2, the largest force is 0.043 eV/Å.
The gap is 5.07 eV, and the smallest direct one 5.12 eV.
The valence top lies at k = (0.000, 0.000, 0.500) in the calculated cell's axes, and is, by the weights at the k-mesh's own edge, 55% F p, 26% Sb s and 18% Sb p. Its inverse masses along x, y and z are 0.85, 0.43 and 0.17 per electron mass.
The conduction bottom lies at k = (0.333, 0.000, 0.000) in the calculated cell's axes, and is, by the weights at the k-mesh's own edge, 36% Sb p, 33% Ga s, 18% F p and 11% F s. Its inverse masses along x, y and z are 0.27, 0.78 and 1.11 per electron mass.
The relaxation and the bands in r²SCAN+rVV10 took 121.8 CPU core-hours.
In our DFT code, on that code's own k-mesh, r²SCAN without rVV10 gives a gap of 5.09 eV and the hybrid with 38.4% exact exchange 8.04 eV. That share is 1/ε∞, with ε∞ = 2.60 from r²SCAN's linear response for S4, since this one's own ε∞ wasn't calculated. Adding the shift gives 8.02 eV.

S677, an ordered state, has 28 atoms in the cell that was calculated.
Relaxed:
P1; a 4.745, b 8.658, c 11.440, α 106.9, β 99.4, γ 90.3
Ga 0.623 0.909 0.487
Ga 0.101 0.698 0.439
Sb 0.500 0.859 0.147
Sb 0.607 0.672 0.787
Sb 0.231 0.353 0.132
Sb 0.779 0.303 0.445
Sb 0.451 0.217 0.793
F 0.863 0.213 0.842
F 0.466 0.089 0.173
F 0.458 0.251 0.985
F 0.253 0.873 0.389
F 0.557 0.093 0.605
F 0.730 0.032 0.388
F 0.735 0.726 0.358
F 0.977 0.872 0.570
F 0.464 0.739 0.544
F 0.989 0.539 0.504
F 0.899 0.877 0.128
F 0.200 0.624 0.754
F 0.399 0.833 0.970
F 0.192 0.550 0.301
F 0.248 0.538 0.070
F 0.620 0.402 0.220
F 0.409 0.993 0.786
F 0.068 0.252 0.340
F 0.052 0.261 0.574
F 0.660 0.542 0.900
F 0.623 0.467 0.656
Ga has 6 F at 1.83–1.97 Å; Sb has 3 or 4 F at 1.91–2.25 Å.
By those neighbours, the Ga polyhedra share edges with one another and form chains; the Sb polyhedra share corners with one another and form isolated groups. All the bonds between cations and anions together form isolated groups and a three-dimensional network.
Volume 15.82 Å³/atom. Energy +21.5 meV/atom above DFT's lowest, where the learned potential had +14.3 above its own lowest of these.
On the final k-mesh, 5×3×2, the largest force is 0.024 eV/Å.
The gap is 4.84 eV, and the smallest direct one 5.18 eV.
The valence top lies at T_2, and is, by the weights at the k-mesh's own edge, 55% F p, 25% Sb s and 18% Sb p. Its inverse masses along x, y and z are 0.53, 0.85 and 0.24 per electron mass.
The conduction bottom lies at U_2, and is, by the weights at the k-mesh's own edge, 43% Ga s, 23% Sb p, 20% F p and 11% F s. Its inverse masses along x, y and z are 0.94, 0.92 and 0.07 per electron mass.
The relaxation and the bands in r²SCAN+rVV10 took 27.12 CPU core-hours.
In our DFT code, on that code's own k-mesh, r²SCAN without rVV10 gives a gap of 4.89 eV and the hybrid with 38.4% exact exchange 7.92 eV. That share is 1/ε∞, with ε∞ = 2.60 from r²SCAN's linear response for S4, since this one's own ε∞ wasn't calculated. Adding the shift gives 7.87 eV.
The r²SCAN and hybrid runs together took 0.81 CPU core-hours.

S69, an ordered state, has 56 atoms in the cell that was calculated.
Relaxed:
P1; a 4.699, b 9.001, c 21.130, α 102.0, β 91.0, γ 98.8
Ga 0.812 0.057 0.277
Ga 0.266 0.321 0.275
Ga 0.537 0.054 0.761
Ga 0.992 0.319 0.766
Sb 0.561 0.055 0.447
Sb 0.527 0.454 0.114
Sb 0.546 0.545 0.445
Sb 0.027 0.703 0.296
Sb 0.385 0.949 0.120
Sb 0.382 0.003 0.934
Sb 0.294 0.342 0.604
Sb 0.303 0.497 0.936
Sb 0.723 0.689 0.780
Sb 0.017 0.830 0.613
F 0.766 0.956 0.087
F 0.532 0.738 0.419
F 0.264 0.925 0.020
F 0.652 0.980 0.347
F 0.615 0.915 0.206
F 0.097 0.929 0.274
F 0.055 0.221 0.335
F 0.017 0.162 0.216
F 0.531 0.184 0.274
F 0.448 0.388 0.206
F 0.180 0.972 0.410
F 0.555 0.450 0.012
F 0.525 0.234 0.085
F 0.483 0.466 0.343
F 0.943 0.551 0.421
F 0.606 0.248 0.418
F 0.997 0.456 0.276
F 0.426 0.696 0.276
F 0.941 0.654 0.204
F 0.333 0.726 0.095
F 0.113 0.411 0.095
F 0.297 0.868 0.550
F 0.389 0.784 0.906
F 0.757 0.689 0.531
F 0.372 0.976 0.830
F 0.352 0.908 0.690
F 0.815 0.921 0.760
F 0.773 0.214 0.823
F 0.758 0.160 0.704
F 0.263 0.186 0.764
F 0.170 0.408 0.700
F 0.968 0.962 0.916
F 0.251 0.146 0.629
F 0.301 0.188 0.511
F 0.194 0.467 0.834
F 0.682 0.527 0.903
F 0.255 0.274 0.911
F 0.709 0.446 0.762
F 0.130 0.695 0.767
F 0.661 0.643 0.687
F 0.154 0.638 0.610
F 0.885 0.306 0.579
Ga has 6 F at 1.86–1.94 Å; Sb has 4 F at 1.92–2.21 Å.
By those neighbours, the Ga polyhedra share corners and edges with one another and form chains; the Sb polyhedra share corners with one another and form isolated groups. All the bonds between cations and anions together form a three-dimensional network.
Volume 15.41 Å³/atom. Energy +11.9 meV/atom above DFT's lowest, where the learned potential had +7.2 above its own lowest of these.
On the final k-mesh, 5×3×1, the largest force is 0.044 eV/Å.
The gap is 4.99 eV, and the smallest direct one 5.06 eV.
The valence top lies at k = (0.400, 0.000, 0.000) in the calculated cell's axes, and is, by the weights at the k-mesh's own edge, 54% F p, 27% Sb s and 17% Sb p. Its inverse masses along x, y and z are 0.34, 0.50 and -0.01 per electron mass.
The conduction bottom lies at k = (0.000, 0.000, 0.000) in the calculated cell's axes, and is, by the weights at the k-mesh's own edge, 40% Sb p, 27% Ga s, 18% F p and 10% F s. Its inverse masses along x, y and z are 0.57, 0.18 and 1.07 per electron mass.
The relaxation and the bands in r²SCAN+rVV10 took 85.35 CPU core-hours.
In our DFT code, on that code's own k-mesh, r²SCAN without rVV10 gives a gap of 5.00 eV and the hybrid with 38.4% exact exchange 7.87 eV. That share is 1/ε∞, with ε∞ = 2.60 from r²SCAN's linear response for S4, since this one's own ε∞ wasn't calculated. Adding the shift gives 7.86 eV.

S7, an ordered state, has 28 atoms in the cell that was calculated.
Its relaxation, from the learned potential's structure, with the volume in Å³/atom, the pressure in GPa, the largest force in eV/Å and the energy in meV/atom above the last step's:
15.129 +1.95 0.742 +3.51
14.828 +2.53 0.760 +3.27
14.940 -0.06 0.109 +0.26
14.936 -0.13 0.111 +0.31
14.903 +0.08 0.031 0.00
Relaxed:
P1; a 4.681, b 8.020, c 11.984, α 71.9, β 85.9, γ 77.3
Ga 0.150 0.632 0.548
Ga 0.877 0.313 0.637
Sb 0.567 0.994 0.915
Sb 0.486 0.000 0.549
Sb 0.947 0.224 0.204
Sb 0.158 0.547 0.888
Sb 0.411 0.693 0.235
F 0.238 0.282 0.925
F 0.039 0.454 0.495
F 0.965 0.851 0.899
F 0.747 0.535 0.912
F 0.783 0.169 0.554
F 0.568 0.751 0.062
F 0.890 0.070 0.360
F 0.241 0.153 0.667
F 0.744 0.203 0.786
F 0.234 0.792 0.621
F 0.657 0.881 0.702
F 0.513 0.472 0.600
F 0.755 0.765 0.264
F 0.304 0.745 0.407
F 0.746 0.069 0.023
F 0.235 0.954 0.176
F 0.331 0.223 0.256
F 0.997 0.489 0.693
F 0.773 0.779 0.516
F 0.186 0.503 0.056
F 0.799 0.429 0.269
Ga has 6 F at 1.83–1.95 Å; Sb has 3 to 5 F at 1.90–2.25 Å.
By those neighbours, the Ga polyhedra share corners and edges with one another and form chains; the Sb polyhedra share corners with one another and form isolated groups. All the bonds between cations and anions together form isolated groups and a three-dimensional network.

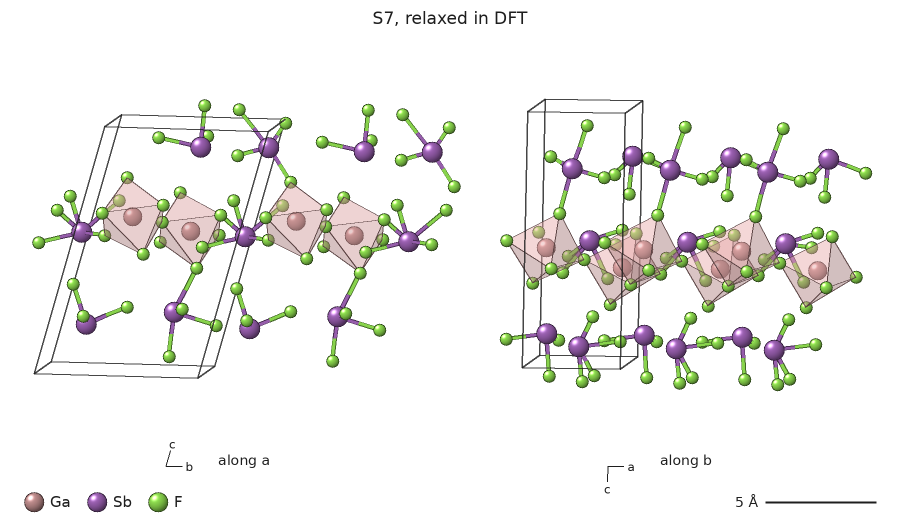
S7, relaxed in DFT, seen along a (left) and along b (right), with its conventional cell outlined. Polyhedra are drawn round Ga.

Volume 14.90 Å³/atom. Energy +5.2 meV/atom above DFT's lowest, where the learned potential had +2.8 above its own lowest of these.
On the final k-mesh, 5×3×2, the largest force is 0.031 eV/Å.
The gap is 4.67 eV, and the smallest direct one 5.01 eV.
The valence top lies at U, and is, by the weights at the k-mesh's own edge, 52% F p, 26% Sb s and 21% Sb p. Its inverse masses along x, y and z are 0.27, 0.36 and 0.08 per electron mass.
The conduction bottom lies at T, and is, by the weights at the k-mesh's own edge, 44% Ga s, 25% Sb p, 17% F p and 12% F s. Its inverse masses along x, y and z are 1.17, 1.21 and 0.57 per electron mass.
The relaxation and the bands in r²SCAN+rVV10 took 943 s on 60 CPU cores (Intel(R) Xeon(R) Processor).
In our DFT code, on that code's own k-mesh, r²SCAN without rVV10 gives a gap of 4.72 eV and the hybrid with 37.1% exact exchange 7.62 eV. That share is 1/ε∞, with ε∞ = 2.70 from r²SCAN's linear response for S2, since this one's own ε∞ wasn't calculated. Adding the shift gives 7.57 eV.
The bands nearest the valence top, in eV from it:
Γ: -2.06 -2.01 -1.81 -1.79 -0.98 -0.76 -0.54 -0.13 5.02 5.24 5.63 5.85 5.99 6.38 6.39 6.76
X: -1.96 -1.90 -1.84 -0.91 -0.71 -0.59 -0.33 -0.12 4.96 5.38 5.51 5.66 6.05 6.11 6.16 6.42
Y: -2.11 -2.00 -1.80 -1.55 -1.29 -0.68 -0.49 -0.13 5.17 5.26 5.59 5.79 5.90 6.17 6.43 6.79
Z: -2.02 -1.99 -1.92 -1.28 -1.04 -0.89 -0.54 -0.39 4.77 5.55 5.70 5.93 6.31 6.43 6.54 6.76
R: -1.98 -1.94 -1.84 -0.85 -0.80 -0.54 -0.33 0.01 5.08 5.26 5.32 5.55 5.80 6.01 6.36 6.55
T: -2.02 -1.99 -1.92 -1.24 -1.12 -0.88 -0.47 -0.42 4.69 5.67 5.80 5.88 6.24 6.45 6.58 6.67
U: -1.98 -1.94 -1.84 -0.86 -0.78 -0.55 -0.36 0.02 5.06 5.23 5.34 5.58 5.78 6.05 6.38 6.53
V: -1.96 -1.90 -1.84 -0.89 -0.71 -0.60 -0.35 -0.11 4.98 5.33 5.61 5.67 6.03 6.06 6.12 6.41
0.5 of the way from Γ to X: -2.01 -1.93 -1.84 -1.30 -0.86 -0.56 -0.52 -0.17 5.04 5.37 5.70 5.88 6.01 6.26 6.32 6.53
0.5 of the way from Y to Γ: -2.09 -2.01 -1.80 -1.69 -1.13 -0.70 -0.52 -0.13 5.09 5.23 5.66 5.79 5.95 6.26 6.43 6.74
0.5 of the way from Γ to Z: -2.04 -2.01 -1.86 -1.57 -0.98 -0.71 -0.65 -0.24 4.89 5.42 5.64 5.95 6.02 6.40 6.52 6.79
0.5 of the way from R to Γ: -2.00 -1.97 -1.85 -1.29 -0.89 -0.63 -0.46 -0.06 5.06 5.35 5.62 5.80 5.85 6.20 6.30 6.51
0.5 of the way from Γ to T: -2.05 -2.01 -1.86 -1.56 -1.01 -0.73 -0.60 -0.24 4.83 5.43 5.76 5.88 6.11 6.35 6.50 6.71
0.5 of the way from U to Γ: -2.00 -1.97 -1.85 -1.28 -0.90 -0.62 -0.48 -0.05 5.06 5.37 5.63 5.76 5.89 6.19 6.26 6.55
0.5 of the way from Γ to V: -2.00 -1.93 -1.84 -1.27 -0.90 -0.56 -0.51 -0.17 5.08 5.37 5.71 5.83 6.02 6.18 6.35 6.47
The density of states per eV and atom, smeared by 0.1 eV, against the energy in eV from the valence top. An orbital's share counts only what lies in the atoms' spheres. Energies with no states are left out. Columns: total, F p, Ga s, Sb s, Sb p.
-8.0: 0.27 0.10 0.01 0.08 0.00
-7.8: 0.27 0.11 0.01 0.08 0.00
-7.6: 0.25 0.11 0.02 0.05 0.00
-7.4: 0.20 0.09 0.02 0.03 0.00
-7.2: 0.17 0.08 0.01 0.03 0.00
-7.0: 0.16 0.09 0.02 0.01 0.00
-6.8: 0.09 0.05 0.01 0.01 0.00
-6.6: 0.07 0.04 0.01 0.00 0.00
-6.4: 0.05 0.03 0.00 0.00 0.00
-6.2: 0.15 0.10 0.00 0.00 0.01
-6.0: 0.27 0.18 0.00 0.00 0.01
-5.8: 0.35 0.23 0.00 0.00 0.02
-5.6: 0.33 0.22 0.00 0.00 0.02
-5.4: 0.41 0.27 0.00 0.00 0.03
-5.2: 0.47 0.31 0.00 0.00 0.03
-5.0: 0.48 0.32 0.00 0.00 0.03
-4.8: 0.64 0.43 0.00 0.00 0.04
-4.6: 0.74 0.50 0.00 0.00 0.04
-4.4: 0.84 0.58 0.00 0.00 0.05
-4.2: 0.91 0.63 0.00 0.01 0.04
-4.0: 1.00 0.71 0.00 0.01 0.04
-3.8: 0.98 0.72 0.00 0.01 0.03
-3.6: 1.14 0.86 0.00 0.01 0.02
-3.4: 1.30 1.01 0.00 0.00 0.02
-3.2: 1.38 1.09 0.00 0.00 0.01
-3.0: 1.54 1.24 0.00 0.00 0.01
-2.8: 1.61 1.31 0.00 0.00 0.01
-2.6: 1.37 1.13 0.00 0.00 0.01
-2.4: 1.49 1.24 0.00 0.00 0.01
-2.2: 1.21 1.00 0.00 0.00 0.00
-2.0: 0.97 0.81 0.00 0.00 0.00
-1.8: 0.39 0.32 0.00 0.00 0.00
-1.6: 0.04 0.02 0.00 0.00 0.00
-1.4: 0.10 0.05 0.00 0.02 0.01
-1.2: 0.11 0.06 0.00 0.02 0.01
-1.0: 0.25 0.12 0.00 0.05 0.02
-0.8: 0.33 0.16 0.00 0.07 0.03
-0.6: 0.37 0.17 0.00 0.08 0.04
-0.4: 0.28 0.12 0.00 0.06 0.03
-0.2: 0.19 0.08 0.00 0.04 0.02
0.0: 0.13 0.05 0.00 0.03 0.02
0.2: 0.01 0.00 0.00 0.00 0.00
4.8: 0.05 0.01 0.02 0.00 0.01
5.0: 0.21 0.03 0.05 0.00 0.06
5.2: 0.18 0.02 0.02 0.00 0.06
5.4: 0.29 0.04 0.01 0.00 0.11
5.6: 0.38 0.05 0.01 0.00 0.15
5.8: 0.38 0.05 0.01 0.00 0.14
6.0: 0.33 0.05 0.01 0.00 0.13
6.2: 0.35 0.05 0.01 0.00 0.13
6.4: 0.41 0.07 0.02 0.01 0.16
6.6: 0.36 0.06 0.01 0.01 0.13
6.8: 0.42 0.07 0.02 0.01 0.15
7.0: 0.31 0.06 0.02 0.01 0.11
7.2: 0.28 0.06 0.04 0.01 0.09
7.4: 0.24 0.05 0.04 0.01 0.07
7.6: 0.26 0.06 0.04 0.02 0.07
7.8: 0.28 0.06 0.03 0.02 0.08
8.0: 0.29 0.07 0.03 0.02 0.08
8.2: 0.32 0.07 0.04 0.02 0.09
8.4: 0.23 0.06 0.05 0.01 0.06
8.6: 0.26 0.07 0.06 0.02 0.07
8.8: 0.22 0.06 0.05 0.01 0.06
9.0: 0.03 0.01 0.01 0.00 0.01
10.0: 0.02 0.00 0.00 0.00 0.00
10.2: 0.06 0.01 0.00 0.00 0.01
10.4: 0.12 0.01 0.00 0.00 0.01
10.6: 0.17 0.02 0.01 0.00 0.01
10.8: 0.18 0.02 0.01 0.00 0.01
11.0: 0.22 0.03 0.01 0.00 0.02
11.2: 0.26 0.03 0.01 0.00 0.02
11.4: 0.25 0.03 0.01 0.00 0.02
11.6: 0.29 0.03 0.01 0.00 0.02
11.8: 0.36 0.04 0.01 0.00 0.03
12.0: 0.40 0.05 0.01 0.00 0.03
12.2: 0.41 0.05 0.01 0.00 0.03
12.4: 0.46 0.05 0.01 0.00 0.03
12.6: 0.44 0.05 0.00 0.00 0.03
12.8: 0.41 0.05 0.00 0.00 0.03
13.0: 0.48 0.05 0.00 0.00 0.03
13.2: 0.43 0.05 0.00 0.00 0.03
13.4: 0.45 0.05 0.00 0.00 0.03
13.6: 0.42 0.05 0.00 0.00 0.02

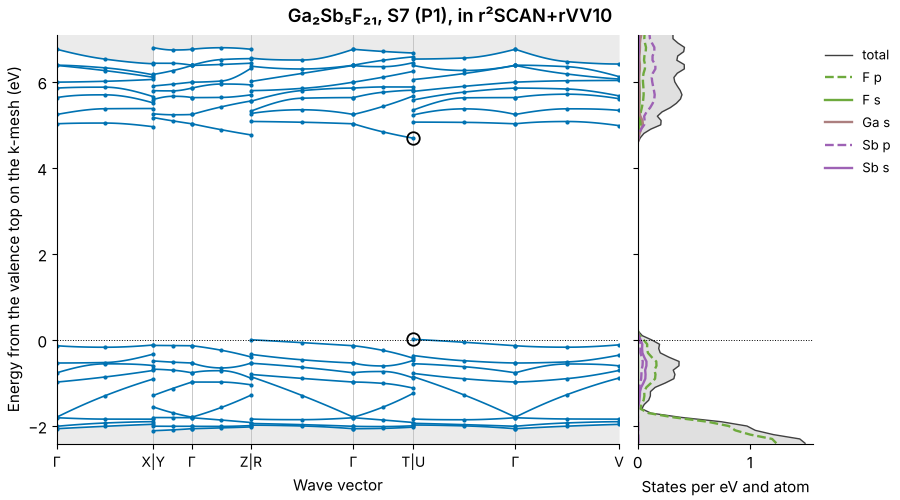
Bands and density of states of S7, in its cell of 28 atoms. The gap is 4.67 eV and indirect. The valence top lies at U with most weight on F p, and the conduction bottom at T with most on Ga s. Dots are calculated levels and lines join them in order of energy; only 16 bands round the valence top were kept, and any others lie in the grey areas. Rings mark the band edges.

S8, an ordered state, has 28 atoms in the cell that was calculated.
Its relaxation, from the learned potential's structure, with the volume in Å³/atom, the pressure in GPa, the largest force in eV/Å and the energy in meV/atom above the last step's:
15.162 +1.98 0.725 +3.64
14.861 +2.51 0.746 +3.32
14.958 -0.03 0.090 +0.17
14.929 -0.16 0.055 +0.17
14.882 +0.14 0.022 0.00
Relaxed:
P1; a 4.676, b 9.002, c 11.002, α 111.2, β 99.4, γ 97.6
Ga 0.225 0.133 0.551
Ga 0.673 0.401 0.553
Sb 0.086 0.148 0.897
Sb 0.861 0.228 0.233
Sb 0.151 0.646 0.905
Sb 0.392 0.775 0.591
Sb 0.697 0.744 0.247
F 0.046 0.741 0.174
F 0.089 0.917 0.840
F 0.475 0.598 0.042
F 0.097 0.086 0.689
F 0.952 0.964 0.405
F 0.480 0.987 0.542
F 0.510 0.322 0.672
F 0.395 0.202 0.427
F 0.952 0.267 0.548
F 0.771 0.430 0.403
F 0.668 0.104 0.815
F 0.602 0.909 0.180
F 0.863 0.083 0.035
F 0.936 0.578 0.692
F 0.494 0.667 0.831
F 0.063 0.410 0.839
F 0.377 0.521 0.545
F 0.775 0.763 0.546
F 0.204 0.687 0.402
F 0.937 0.398 0.167
F 0.441 0.204 0.161
Ga has 6 F at 1.87–1.95 Å; Sb has 4 F at 1.93–2.23 Å.
By those neighbours, the Ga polyhedra share corners and edges with one another and form chains; the Sb polyhedra share corners with one another and form isolated groups. All the bonds between cations and anions together form a three-dimensional network.

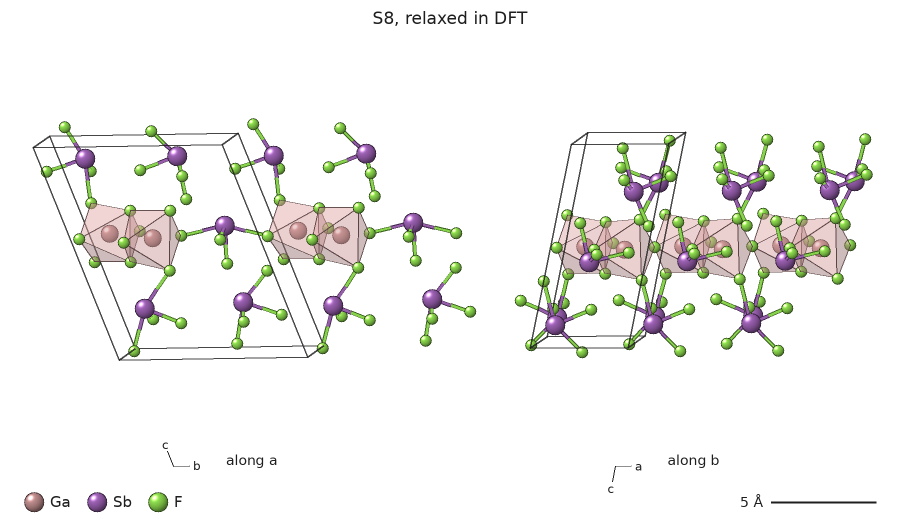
S8, relaxed in DFT, seen along a (left) and along b (right), with its conventional cell outlined. Polyhedra are drawn round Ga.

Volume 14.88 Å³/atom. Energy +5.2 meV/atom above DFT's lowest, where the learned potential had +3.4 above its own lowest of these.
On the final k-mesh, 5×3×3, the largest force is 0.022 eV/Å.
The gap is 5.37 eV, and the smallest direct one 5.46 eV.
The valence top lies at Z, and is, by the weights at the k-mesh's own edge, 57% F p, 26% Sb s and 15% Sb p. Its inverse masses along x, y and z are 0.05, 0.42 and 0.08 per electron mass.
The conduction bottom lies at U, and is, by the weights at the k-mesh's own edge, 40% Ga s, 30% Sb p, 17% F p and 10% F s. Its inverse masses along x, y and z are 0.53, 0.71 and 0.05 per electron mass.
The relaxation and the bands in r²SCAN+rVV10 took 20.88 CPU core-hours.
In our DFT code, on that code's own k-mesh, r²SCAN without rVV10 gives a gap of 5.42 eV and the hybrid with 38.4% exact exchange 8.47 eV. That share is 1/ε∞, with ε∞ = 2.60 from r²SCAN's linear response for S4, since this one's own ε∞ wasn't calculated. Adding the shift gives 8.42 eV.
The r²SCAN and hybrid runs together took 1.66 CPU core-hours.
The bands nearest the valence top, in eV from it:
Γ: -0.53 -0.44 -0.29 -0.02 5.45 5.61 5.99 6.33
X: -0.73 -0.40 -0.29 -0.08 5.37 5.95 6.15 6.25
Y: -0.47 -0.20 -0.13 -0.06 5.44 5.61 5.64 5.93
Z: -0.90 -0.49 -0.23 0.00 5.56 5.72 6.01 6.14
R: -0.39 -0.31 -0.21 -0.05 5.57 5.69 5.75 5.84
T: -0.48 -0.19 -0.11 -0.07 5.49 5.52 5.75 6.00
U: -0.81 -0.53 -0.16 -0.14 5.37 5.99 6.12 6.24
V: -0.42 -0.30 -0.18 -0.11 5.50 5.66 5.81 5.89
0.5 of the way from Γ to X: -0.60 -0.42 -0.29 -0.05 5.41 5.74 6.07 6.28
0.5 of the way from Y to Γ: -0.49 -0.33 -0.23 -0.01 5.55 5.73 5.87 6.02
0.5 of the way from Γ to Z: -0.67 -0.46 -0.26 -0.01 5.52 5.62 6.00 6.32
0.5 of the way from R to Γ: -0.45 -0.32 -0.26 -0.06 5.61 5.71 5.92 6.06
0.5 of the way from Γ to T: -0.47 -0.30 -0.24 -0.02 5.55 5.77 5.88 6.12
0.5 of the way from U to Γ: -0.61 -0.49 -0.24 -0.07 5.41 5.78 5.98 6.40
0.5 of the way from Γ to V: -0.53 -0.36 -0.23 -0.04 5.57 5.74 5.95 6.01
The density of states per eV and atom, smeared by 0.1 eV, against the energy in eV from the valence top. An orbital's share counts only what lies in the atoms' spheres. Energies with no states are left out. Columns: total, F p, Sb s, Sb p.
-8.0: 0.35 0.13 0.11 0.00
-7.8: 0.35 0.13 0.11 0.00
-7.6: 0.33 0.12 0.10 0.00
-7.4: 0.17 0.06 0.05 0.00
-7.2: 0.09 0.04 0.03 0.00
-7.0: 0.16 0.08 0.03 0.00
-6.8: 0.19 0.10 0.02 0.00
-6.6: 0.03 0.02 0.00 0.00
-6.4: 0.08 0.05 0.00 0.00
-6.2: 0.12 0.07 0.00 0.00
-6.0: 0.12 0.07 0.01 0.00
-5.8: 0.04 0.02 0.00 0.00
-5.6: 0.10 0.06 0.00 0.01
-5.4: 0.44 0.29 0.00 0.03
-5.2: 0.35 0.23 0.00 0.02
-5.0: 0.36 0.24 0.00 0.02
-4.8: 0.53 0.35 0.00 0.03
-4.6: 0.56 0.37 0.00 0.04
-4.4: 0.71 0.47 0.00 0.05
-4.2: 0.77 0.52 0.00 0.05
-4.0: 0.85 0.58 0.00 0.05
-3.8: 0.93 0.64 0.01 0.04
-3.6: 0.96 0.67 0.01 0.04
-3.4: 0.96 0.70 0.01 0.03
-3.2: 0.98 0.74 0.00 0.02
-3.0: 1.09 0.84 0.00 0.01
-2.8: 1.35 1.06 0.00 0.01
-2.6: 1.54 1.23 0.00 0.01
-2.4: 1.72 1.39 0.00 0.01
-2.2: 1.99 1.64 0.00 0.01
-2.0: 1.96 1.64 0.00 0.01
-1.8: 1.41 1.20 0.00 0.00
-1.6: 0.42 0.36 0.00 0.00
-1.4: 0.02 0.01 0.00 0.00
-1.2: 0.04 0.02 0.01 0.00
-1.0: 0.09 0.05 0.01 0.01
-0.8: 0.14 0.07 0.02 0.01
-0.6: 0.33 0.16 0.06 0.03
-0.4: 0.39 0.18 0.08 0.04
-0.2: 0.49 0.23 0.10 0.06
0.0: 0.28 0.13 0.06 0.03
0.2: 0.01 0.01 0.00 0.00
5.2: 0.01 0.00 0.00 0.00
5.4: 0.15 0.02 0.00 0.05
5.6: 0.37 0.05 0.00 0.12
5.8: 0.38 0.05 0.00 0.13
6.0: 0.45 0.06 0.00 0.16

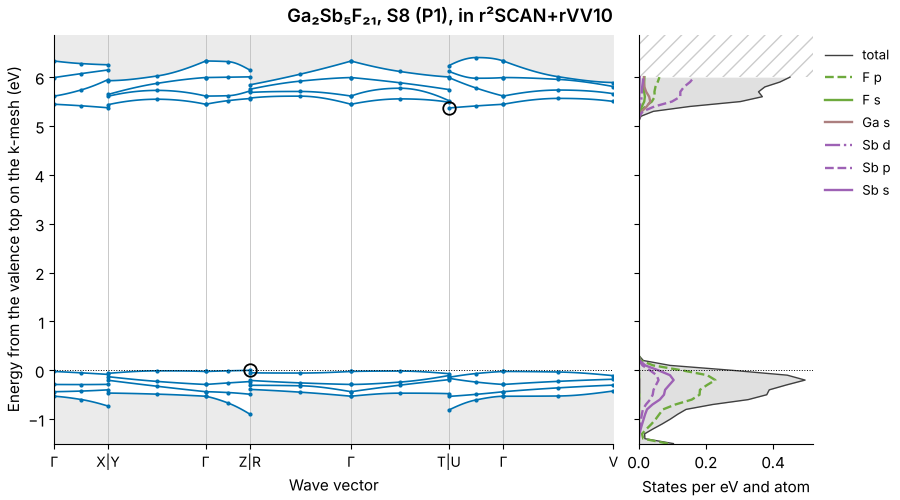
Bands and density of states of S8, in its cell of 28 atoms. The gap is 5.37 eV and indirect. The valence top lies at Z with most weight on F p, and the conduction bottom at U with most on Ga s. Dots are calculated levels and lines join them in order of energy; only 8 bands round the valence top were kept, and any others lie in the grey areas. Rings mark the band edges. The density of states is known only up to 6.0 eV, and is hatched above.

S870, an ordered state, has 28 atoms in the cell that was calculated.
Relaxed:
P1; a 7.198, b 7.539, c 8.717, α 71.4, β 70.6, γ 72.5
Ga 0.526 0.694 0.615
Ga 0.986 0.591 0.529
Sb 0.641 0.847 0.125
Sb 0.450 0.206 0.672
Sb 0.071 0.074 0.470
Sb 0.883 0.312 0.003
Sb 0.232 0.612 0.086
F 0.915 0.883 0.095
F 0.746 0.540 0.710
F 0.681 0.976 0.892
F 0.760 0.155 0.570
F 0.164 0.255 0.010
F 0.409 0.226 0.460
F 0.516 0.497 0.086
F 0.093 0.069 0.685
F 0.823 0.264 0.242
F 0.005 0.391 0.436
F 0.534 0.099 0.166
F 0.764 0.739 0.427
F 0.884 0.579 0.984
F 0.520 0.483 0.547
F 0.360 0.847 0.478
F 0.316 0.852 0.017
F 0.185 0.671 0.330
F 0.336 0.621 0.821
F 0.530 0.906 0.678
F 0.133 0.437 0.679
F 0.977 0.812 0.594
Ga has 6 F at 1.84–1.96 Å; Sb has 3 to 5 F at 1.92–2.27 Å.
By those neighbours, the Ga polyhedra share edges with one another and form isolated groups; the Sb polyhedra share corners with one another and form isolated groups. All the bonds between cations and anions together form isolated groups and a three-dimensional network.
Volume 14.74 Å³/atom. Energy +15.3 meV/atom above DFT's lowest, where the learned potential had +15.8 above its own lowest of these.
On the final k-mesh, 4×4×3, the largest force is 0.030 eV/Å.
The gap is 4.96 eV, and the smallest direct one 5.13 eV.
The valence top lies at Γ, and is, by the weights at the k-mesh's own edge, 57% F p, 26% Sb s and 14% Sb p. Its inverse masses along x, y and z are 0.29, 0.30 and 0.16 per electron mass.
The conduction bottom lies at R, and is, by the weights at the k-mesh's own edge, 66% Sb p, 19% F p, 8% F s and 4% Sb d. Its inverse masses along x, y and z are 1.25, 0.69 and 0.49 per electron mass.
The relaxation and the bands in r²SCAN+rVV10 took 25.52 CPU core-hours.
In our DFT code, on that code's own k-mesh, r²SCAN without rVV10 gives a gap of 5.15 eV and the hybrid with 38.4% exact exchange 8.08 eV. That share is 1/ε∞, with ε∞ = 2.60 from r²SCAN's linear response for S4, since this one's own ε∞ wasn't calculated. Adding the shift gives 7.89 eV.
The r²SCAN and hybrid runs together took 1.24 CPU core-hours.

S96, an ordered state, has 28 atoms in the cell that was calculated.
Relaxed:
P1; a 4.773, b 7.835, c 12.089, α 108.3, β 91.8, γ 101.1
Ga 0.894 0.501 0.443
Ga 0.165 0.179 0.367
Sb 0.663 0.359 0.100
Sb 0.573 0.862 0.436
Sb 0.518 0.635 0.734
Sb 0.310 0.831 0.071
Sb 0.078 0.155 0.789
F 0.683 0.609 0.102
F 0.038 0.337 0.505
F 0.431 0.669 0.906
F 0.070 0.390 0.078
F 0.275 0.039 0.457
F 0.704 0.962 0.093
F 0.781 0.649 0.578
F 0.804 0.016 0.332
F 0.287 0.068 0.223
F 0.761 0.622 0.347
F 0.341 0.756 0.287
F 0.530 0.337 0.411
F 0.749 0.891 0.804
F 0.260 0.962 0.704
F 0.241 0.995 0.987
F 0.822 0.111 0.652
F 0.856 0.561 0.776
F 0.021 0.346 0.304
F 0.256 0.665 0.478
F 0.589 0.282 0.931
F 0.345 0.325 0.725
Ga has 6 F at 1.84–1.93 Å; Sb has 3 to 5 F at 1.92–2.22 Å.
By those neighbours, the Ga polyhedra share corners and edges with one another and form chains; the Sb polyhedra share corners with one another and form isolated groups. All the bonds between cations and anions together form isolated groups and sheets.
Volume 14.97 Å³/atom. Energy +11.4 meV/atom above DFT's lowest, where the learned potential had +7.9 above its own lowest of these.
On the final k-mesh, 5×3×2, the largest force is 0.028 eV/Å.
The gap is 4.53 eV, and the smallest direct one 4.67 eV.
The valence top lies at R, and is, by the weights at the k-mesh's own edge, 56% F p, 26% Sb s and 16% Sb p. Its inverse masses along x, y and z are 0.42, 1.05 and 0.26 per electron mass.
The conduction bottom lies at Z, and is, by the weights at the k-mesh's own edge, 40% Ga s, 28% Sb p, 18% F p and 11% F s. Its inverse masses along x, y and z are 1.14, 1.07 and 0.81 per electron mass.
The relaxation and the bands in r²SCAN+rVV10 took 1597 s on 60 CPU cores (Intel(R) Xeon(R) Processor).
In our DFT code, on that code's own k-mesh, r²SCAN without rVV10 gives a gap of 4.74 eV and the hybrid with 37.1% exact exchange 7.62 eV. That share is 1/ε∞, with ε∞ = 2.70 from r²SCAN's linear response for S2, since this one's own ε∞ wasn't calculated. Adding the shift gives 7.42 eV.
